# The electronic structure of Mn3VSb3O13, state by state

The nominal charges in Mn3VSb3O13 are Mn +2, V +5, Sb +5 and O -2. A search with a learned interatomic potential found its low states, of which a few were chosen to stand for the rest. The states were relaxed in DFT (VASP 6.6.1, r²SCAN+rVV10, PAW, a cutoff of 600 eV, no spin-orbit coupling and no U), keeping their symmetry. They were picked by the potential's energies, as the lowest states of the close polymorphs and of some unlike ones, with samples of the orderings, so some low states are left out. The relaxations used a coarser k-mesh than the final energies and bands. Spins started parallel, so other magnetic orders weren't tried here. A structure is given by its space group, its conventional cell in Å and degrees, and one atom of each site, with its Wyckoff position and fractional coordinates. Wave vectors and meshes refer to the primitive cell that was calculated, which isn't always the one printed. An atom's neighbours are those within 1.2 times the distance of its nearest, with each distance scaled by the two atoms' covalent radii, and any within the sum of those radii.

F1-1, one ordering of polymorph F1, has 40 atoms in the cell that was calculated.
Its relaxation, from the learned potential's structure, with the volume in Å³/atom, the pressure in GPa, the largest force in eV/Å and the energy in meV/atom above the last step's:
11.573 +2.05 0.972 +11.73
11.606 +0.01 0.486 +2.96
11.575 -0.06 0.320 +1.17
11.578 +0.07 0.239 +0.49
11.591 -0.12 0.089 +0.09
11.584 +0.07 0.093 +0.03
11.588 -0.01 0.032 0.00
Relaxed:
P-1; a 5.287, b 9.595, c 9.722, α 108.0, β 93.3, γ 96.7
Mn 2i 0.634 0.617 0.644
Mn 2i 0.814 0.180 0.312
Mn 2i 0.807 0.197 0.819
V 2i 0.921 0.528 0.376
Sb 2i 0.272 0.097 0.534
Sb 2i 0.724 0.904 0.965
Sb 2i 0.660 0.608 0.133
O 2i 0.002 0.636 0.729
O 2i 0.585 0.506 0.278
O 2i 0.542 0.783 0.778
O 2i 0.042 0.946 0.871
O 2i 0.164 0.264 0.473
O 2i 0.962 0.047 0.634
O 2i 0.410 0.919 0.570
O 2i 0.733 0.441 0.507
O 2i 0.585 0.078 0.925
O 2i 0.992 0.641 0.248
O 2i 0.545 0.783 0.279
O 2i 0.165 0.254 0.965
O 2i 0.680 0.418 0.974
Mn has 5 or 6 O at 1.86–2.38 Å (uncounted ones from 2.27); V has 5 O at 1.70–2.04 Å, not counting any longer bonds; Sb has 6 O at 1.95–2.05 Å; V–V contacts of 2.74 Å.
By those neighbours, the Mn polyhedra share corners and edges with one another and form isolated groups and chains; the V polyhedra share edges with one another and form isolated groups; the Sb polyhedra share corners and edges with one another and form a three-dimensional network. All the bonds between cations and anions together form a three-dimensional network.

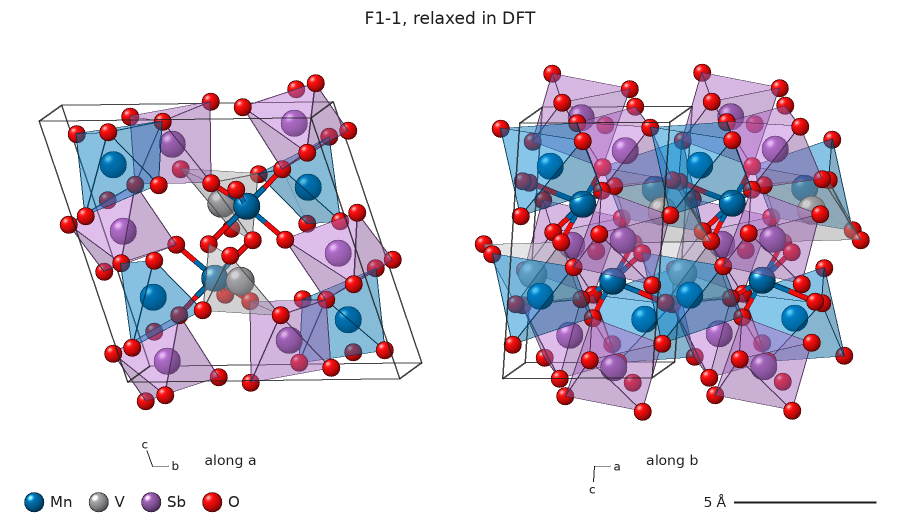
F1-1, relaxed in DFT, seen along a (left) and along b (right), with its conventional cell outlined. Polyhedra are drawn round Mn, V and Sb where four to nine neighbours enclose it.

F1-2, an ordering of polymorph F1, has 40 atoms in the cell that was calculated.
Its relaxation, from the learned potential's structure, with the volume in Å³/atom, the pressure in GPa, the largest force in eV/Å and the energy in meV/atom above the last step's:
11.595 +2.44 0.565 +3.28
11.679 +0.24 0.131 +0.10
11.690 -0.08 0.066 +0.03
11.687 -0.10 0.027 0.00
The relaxation didn't finish. Its last structure:
P1; a 5.223, b 9.654, c 9.949, α 109.5, β 92.9, γ 96.6
Mn 0.859 0.961 0.095
Mn 0.053 0.545 0.776
Mn 0.156 0.906 0.837
Mn 0.413 0.169 0.142
Mn 0.033 0.535 0.276
Mn 0.415 0.160 0.635
V 0.603 0.749 0.808
V 0.319 0.814 0.098
Sb 0.506 0.452 0.994
Sb 0.946 0.252 0.419
Sb 0.884 0.963 0.585
Sb 0.499 0.448 0.497
Sb 0.960 0.258 0.919
Sb 0.562 0.738 0.332
O 0.203 0.982 0.182
O 0.769 0.856 0.723
O 0.765 0.133 0.232
O 0.267 0.297 0.328
O 0.273 0.724 0.736
O 0.401 0.622 0.943
O 0.192 0.398 0.089
O 0.641 0.271 0.023
O 0.967 0.793 0.949
O 0.076 0.094 0.973
O 0.519 0.912 0.975
O 0.808 0.428 0.386
O 0.683 0.568 0.684
O 0.216 0.995 0.695
O 0.641 0.843 0.196
O 0.771 0.137 0.733
O 0.273 0.311 0.823
O 0.227 0.703 0.217
O 0.387 0.603 0.426
O 0.177 0.406 0.587
O 0.635 0.271 0.529
O 0.905 0.767 0.438
O 0.059 0.097 0.489
O 0.541 0.934 0.484
O 0.825 0.439 0.891
O 0.682 0.565 0.184
Mn has 5 or 6 O at 1.89–2.38 Å (uncounted ones from 2.30); V has 4 or 5 O at 1.73–2.08 Å, not counting any longer bonds; Sb has 6 O at 1.94–2.06 Å.
By those neighbours, the Mn polyhedra share corners with one another and form isolated groups and chains; the V polyhedra share corners with one another and form isolated groups; the Sb polyhedra share corners and edges with one another and form a three-dimensional network. All the bonds between cations and anions together form a three-dimensional network.

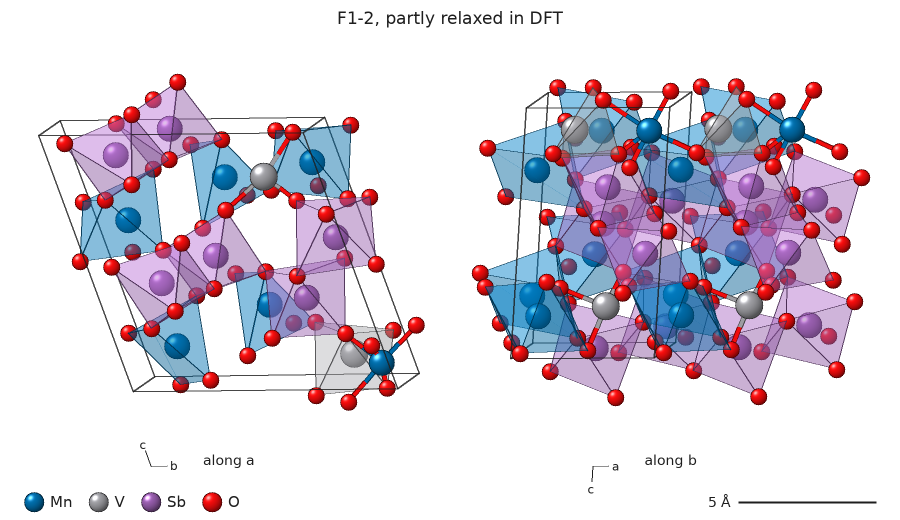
F1-2, partly relaxed in DFT, seen along a (left) and along b (right), with its conventional cell outlined. Polyhedra are drawn round Mn, V and Sb where four to nine neighbours enclose it.

Volume 11.69 Å³/atom. Energy +1.2 meV/atom above DFT's lowest, where the learned potential had +5.5 above its own lowest of these.
On the final k-mesh, 5×3×3, the largest force is 0.222 eV/Å.
The gap is 0.68 eV, and the smallest direct one 0.72 eV.
The valence top lies at k = (-0.200, 0.333, 0.333) in the calculated cell's axes in the up spin, and is 50% Mn d, 26% O p and 19% V d. Its inverse masses along x, y and z are 0.23, 0.48 and 0.16 per electron mass.
The conduction bottom lies at k = (0.000, 0.000, 0.000) in the calculated cell's axes in the down spin, and is 26% V d, 25% Sb s, 24% O p, 14% O s and 6% Mn d. Its inverse masses along x, y and z are 1.21, 1.53 and 0.93 per electron mass.
The net moment's size is 28.00 μB for the 40 atoms, with O -0.03 to 0.08, V -0.76 to 0.97, Mn 3.67 to 4.38 and Sb 0.00 to 0.05 in the atoms' spheres.
The relaxation and the bands in r²SCAN+rVV10 took 17095 s on 16 CPU cores (AMD EPYC), not counting earlier runs of it.
The density of states per eV and atom, smeared by 0.1 eV, against the energy in eV from the valence top. An orbital's share counts only what lies in the atoms' spheres. Energies with no states are left out. Columns: total, O p, V d, Mn d, Sb p, up, down.
-8.0: 0.27 0.13 0.00 0.01 0.05 0.20 0.07
-7.8: 0.45 0.23 0.01 0.01 0.07 0.25 0.20
-7.6: 0.47 0.24 0.01 0.01 0.07 0.25 0.23
-7.4: 0.44 0.22 0.01 0.01 0.06 0.22 0.22
-7.2: 0.44 0.22 0.01 0.02 0.05 0.23 0.21
-7.0: 0.46 0.24 0.01 0.02 0.05 0.24 0.22
-6.8: 0.51 0.26 0.01 0.03 0.05 0.30 0.22
-6.6: 0.57 0.30 0.02 0.03 0.05 0.32 0.25
-6.4: 0.57 0.30 0.02 0.04 0.04 0.30 0.27
-6.2: 0.56 0.30 0.02 0.04 0.03 0.28 0.27
-6.0: 0.56 0.30 0.02 0.04 0.02 0.29 0.27
-5.8: 0.56 0.31 0.02 0.04 0.02 0.31 0.25
-5.6: 0.61 0.34 0.02 0.05 0.02 0.31 0.30
-5.4: 0.65 0.37 0.02 0.05 0.02 0.34 0.31
-5.2: 0.67 0.38 0.02 0.06 0.02 0.38 0.29
-5.0: 0.71 0.41 0.02 0.06 0.01 0.39 0.32
-4.8: 0.79 0.47 0.02 0.07 0.01 0.47 0.32
-4.6: 0.81 0.49 0.02 0.07 0.01 0.44 0.37
-4.4: 0.86 0.54 0.02 0.06 0.01 0.41 0.45
-4.2: 0.89 0.57 0.01 0.06 0.01 0.44 0.45
-4.0: 0.94 0.62 0.01 0.06 0.01 0.42 0.52
-3.8: 0.94 0.63 0.01 0.06 0.01 0.42 0.52
-3.6: 0.88 0.59 0.01 0.05 0.00 0.40 0.48
-3.4: 0.87 0.59 0.01 0.05 0.00 0.42 0.44
-3.2: 0.80 0.55 0.01 0.05 0.00 0.36 0.45
-3.0: 0.71 0.49 0.01 0.06 0.00 0.34 0.37
-2.8: 0.63 0.41 0.01 0.08 0.00 0.28 0.34
-2.6: 0.49 0.28 0.01 0.11 0.00 0.22 0.26
-2.4: 0.44 0.17 0.01 0.19 0.00 0.32 0.12
-2.2: 0.37 0.07 0.00 0.24 0.00 0.36 0.01
-2.0: 0.43 0.07 0.00 0.31 0.00 0.43 0.00
-1.8: 0.48 0.09 0.00 0.33 0.00 0.48 0.00
-1.6: 0.33 0.07 0.00 0.23 0.00 0.33 0.00
-1.4: 0.14 0.03 0.00 0.09 0.00 0.14 0.00
-1.2: 0.19 0.04 0.01 0.12 0.00 0.19 0.00
-1.0: 0.22 0.05 0.01 0.14 0.00 0.22 0.00
-0.8: 0.30 0.06 0.06 0.14 0.00 0.23 0.06
-0.6: 0.25 0.05 0.06 0.11 0.00 0.19 0.06
-0.4: 0.17 0.04 0.02 0.09 0.00 0.17 0.00
-0.2: 0.17 0.04 0.02 0.09 0.00 0.17 0.00
0.0: 0.09 0.02 0.01 0.05 0.00 0.09 0.00
0.6: 0.06 0.01 0.02 0.01 0.00 0.05 0.00
0.8: 0.29 0.05 0.14 0.05 0.00 0.20 0.09
1.0: 0.31 0.06 0.16 0.05 0.00 0.16 0.15
1.2: 0.16 0.04 0.05 0.04 0.00 0.11 0.05
1.4: 0.21 0.03 0.10 0.02 0.00 0.06 0.15
1.6: 0.34 0.06 0.16 0.04 0.00 0.16 0.18
1.8: 0.23 0.04 0.07 0.04 0.00 0.10 0.13
2.0: 0.32 0.05 0.08 0.09 0.00 0.11 0.22
2.2: 0.33 0.05 0.06 0.12 0.00 0.10 0.23
2.4: 0.32 0.05 0.05 0.14 0.00 0.08 0.25
2.6: 0.36 0.06 0.05 0.15 0.00 0.08 0.27
2.8: 0.34 0.07 0.05 0.12 0.00 0.09 0.25
3.0: 0.32 0.06 0.05 0.11 0.00 0.10 0.22
3.2: 0.38 0.06 0.07 0.15 0.00 0.12 0.26
3.4: 0.55 0.06 0.08 0.30 0.01 0.09 0.45
3.6: 0.67 0.06 0.06 0.42 0.01 0.06 0.60
3.8: 0.62 0.08 0.08 0.33 0.01 0.13 0.48
4.0: 0.44 0.08 0.08 0.18 0.01 0.14 0.29
4.2: 0.42 0.08 0.08 0.17 0.01 0.15 0.28
4.4: 0.30 0.04 0.03 0.17 0.00 0.02 0.28
4.6: 0.28 0.04 0.03 0.16 0.01 0.00 0.28
4.8: 0.27 0.05 0.01 0.16 0.00 0.00 0.27
5.0: 0.17 0.03 0.01 0.11 0.00 0.01 0.17
5.2: 0.10 0.01 0.00 0.05 0.01 0.03 0.07
5.4: 0.06 0.01 0.00 0.00 0.01 0.05 0.00
5.6: 0.09 0.01 0.00 0.00 0.02 0.09 0.01
5.8: 0.17 0.03 0.00 0.01 0.04 0.12 0.04
6.0: 0.21 0.03 0.00 0.01 0.05 0.12 0.09
6.2: 0.24 0.04 0.00 0.01 0.06 0.11 0.12
6.4: 0.27 0.04 0.00 0.01 0.07 0.15 0.12
6.6: 0.26 0.04 0.00 0.01 0.06 0.14 0.11
6.8: 0.29 0.05 0.00 0.01 0.07 0.15 0.13
7.0: 0.30 0.05 0.00 0.01 0.07 0.14 0.15
7.2: 0.31 0.06 0.00 0.01 0.07 0.15 0.16
7.4: 0.30 0.06 0.00 0.01 0.07 0.13 0.17
7.6: 0.30 0.06 0.00 0.01 0.07 0.12 0.18
7.8: 0.22 0.04 0.00 0.01 0.05 0.10 0.12
8.0: 0.20 0.04 0.00 0.00 0.04 0.10 0.09
8.2: 0.21 0.04 0.00 0.00 0.04 0.10 0.11
8.4: 0.22 0.05 0.00 0.00 0.04 0.12 0.10
8.6: 0.20 0.04 0.00 0.00 0.04 0.11 0.09
8.8: 0.20 0.04 0.00 0.00 0.04 0.09 0.10

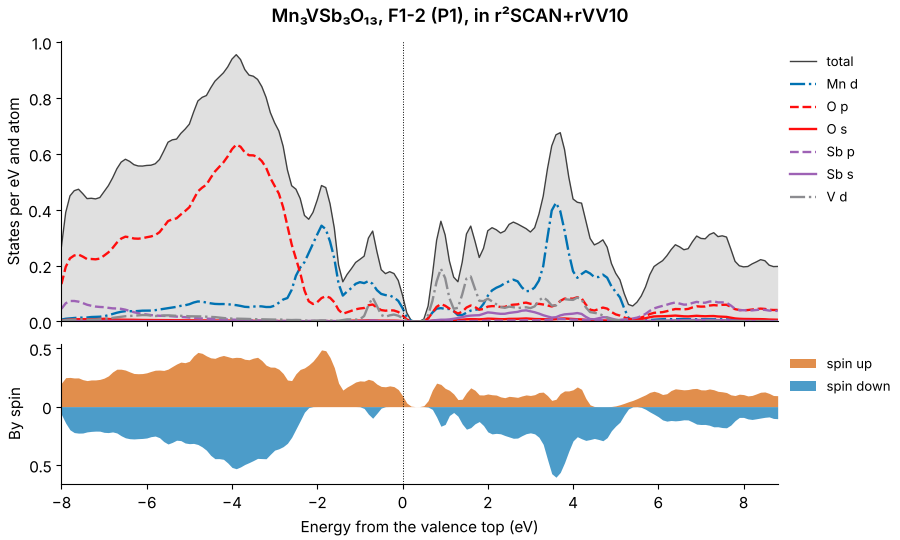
Density of states of F1-2, smeared by 0.1 eV. The gap on the k-mesh is 0.68 eV. The valence top has most weight on Mn d, and the conduction bottom on V d. No bands along a path were calculated for this cell of 40 atoms.

F1-SQS, a special quasirandom structure of polymorph F1, has 40 atoms in the cell that was calculated.
Relaxed:
P1; a 5.226, b 9.612, c 9.919, α 110.1, β 92.3, γ 95.9
Mn 0.855 0.961 0.102
Mn 0.045 0.548 0.779
Mn 0.603 0.746 0.825
Mn 0.409 0.159 0.142
Mn 0.031 0.542 0.281
Mn 0.305 0.805 0.088
V 0.141 0.894 0.822
V 0.428 0.150 0.632
Sb 0.506 0.445 0.994
Sb 0.952 0.256 0.423
Sb 0.895 0.964 0.583
Sb 0.496 0.456 0.499
Sb 0.963 0.255 0.918
Sb 0.556 0.743 0.328
O 0.187 0.987 0.184
O 0.823 0.869 0.726
O 0.766 0.137 0.240
O 0.270 0.303 0.331
O 0.264 0.728 0.734
O 0.380 0.608 0.943
O 0.189 0.394 0.086
O 0.645 0.265 0.022
O 0.943 0.791 0.940
O 0.085 0.089 0.965
O 0.493 0.914 0.973
O 0.810 0.431 0.392
O 0.689 0.571 0.682
O 0.235 0.998 0.690
O 0.661 0.841 0.198
O 0.774 0.143 0.730
O 0.291 0.294 0.815
O 0.217 0.711 0.225
O 0.384 0.613 0.430
O 0.176 0.412 0.591
O 0.627 0.270 0.533
O 0.891 0.765 0.436
O 0.085 0.106 0.499
O 0.553 0.955 0.489
O 0.829 0.437 0.892
O 0.672 0.558 0.186
Mn has 5 or 6 O at 1.84–2.47 Å (uncounted ones from 2.30); V has 5 or 6 O at 1.74–2.10 Å, not counting any longer bonds; Sb has 6 O at 1.90–2.12 Å.
By those neighbours, the Mn polyhedra share corners and edges with one another and form chains; the V polyhedra share corners with one another and form isolated groups; the Sb polyhedra share corners and edges with one another and form a three-dimensional network. All the bonds between cations and anions together form a three-dimensional network.
Volume 11.60 Å³/atom. Energy +25.6 meV/atom above DFT's lowest, where the learned potential had +36.9 above its own lowest of these.
On the final k-mesh, 5×3×3, the largest force is 0.014 eV/Å.
The gap is 0.23 eV, and the smallest direct one 0.46 eV.
The valence top lies at k = (0.000, 0.333, 0.000) in the calculated cell's axes in the up spin, and is 57% Mn d and 37% O p. Its inverse masses along x, y and z are 0.39, 0.20 and 0.23 per electron mass.
The conduction bottom lies at k = (0.000, 0.000, 0.000) in the calculated cell's axes in the down spin, and is 69% V d, 14% O p, 7% Sb s, 4% O s and 3% Mn d. Its inverse masses along x, y and z are 0.39, 0.70 and 0.34 per electron mass.
The net moment's size is 24.00 μB for the 40 atoms, with O -0.01 to 0.15, V -1.69 to -0.79 and Mn 3.64 to 4.36 in the atoms' spheres.
The relaxation and the bands in r²SCAN+rVV10 took 25106 s on 16 CPU cores (AMD EPYC).

F2-1, one ordering of polymorph F2, has 40 atoms in the cell that was calculated.
Its relaxation, from the learned potential's structure, with the volume in Å³/atom, the pressure in GPa, the largest force in eV/Å and the energy in meV/atom above the last step's:
11.745 +2.03 0.678 +4.63
11.829 +0.15 0.425 +1.22
11.838 -0.28 0.199 +1.91
11.820 -0.08 0.155 +1.04
11.825 -0.04 0.070 +0.99
11.823 -0.01 0.073 +0.95
11.819 -0.01 0.046 +0.94
11.818 -0.04 0.024 +0.92
11.818 +0.10 0.488 +0.42
11.829 -0.03 0.340 +0.28
11.835 -0.05 0.299 +0.38
11.826 +0.02 0.105 -0.06
11.826 -0.01 0.101 +0.05
11.825 -0.02 0.161 +0.09
11.820 -0.03 0.075 +0.06
11.819 -0.01 0.067 +0.02
11.819 -0.06 0.034 0.00
Relaxed:
P1; a 5.246, b 9.775, c 9.898, α 108.4, β 93.8, γ 98.6
Mn 0.046 0.534 0.262
Mn 0.149 0.917 0.854
Mn 0.417 0.161 0.146
Mn 0.051 0.534 0.773
Mn 0.265 0.781 0.545
Mn 0.407 0.169 0.639
V 0.871 0.963 0.126
V 0.583 0.740 0.303
Sb 0.516 0.447 0.993
Sb 0.955 0.261 0.425
Sb 0.854 0.966 0.589
Sb 0.517 0.452 0.496
Sb 0.954 0.256 0.922
Sb 0.593 0.748 0.837
O 0.178 0.000 0.192
O 0.729 0.853 0.211
O 0.766 0.137 0.240
O 0.275 0.299 0.331
O 0.274 0.707 0.238
O 0.408 0.603 0.429
O 0.198 0.401 0.088
O 0.646 0.273 0.031
O 0.911 0.782 0.447
O 0.067 0.096 0.980
O 0.523 0.923 0.475
O 0.828 0.435 0.388
O 0.700 0.571 0.178
O 0.205 0.993 0.697
O 0.751 0.859 0.721
O 0.758 0.138 0.735
O 0.271 0.302 0.827
O 0.242 0.731 0.738
O 0.415 0.603 0.923
O 0.197 0.409 0.591
O 0.649 0.283 0.537
O 0.937 0.800 0.952
O 0.047 0.107 0.500
O 0.531 0.931 0.978
O 0.827 0.430 0.887
O 0.695 0.576 0.688
Mn has 5 or 6 O at 1.93–2.30 Å; V has 5 O at 1.64–2.15 Å (uncounted ones from 2.24); Sb has 6 O at 1.92–2.06 Å.
By those neighbours, the Mn polyhedra share corners and edges with one another and form isolated groups; the V polyhedra share corners with one another and form isolated groups; the Sb polyhedra share corners and edges with one another and form sheets. All the bonds between cations and anions together form a three-dimensional network.

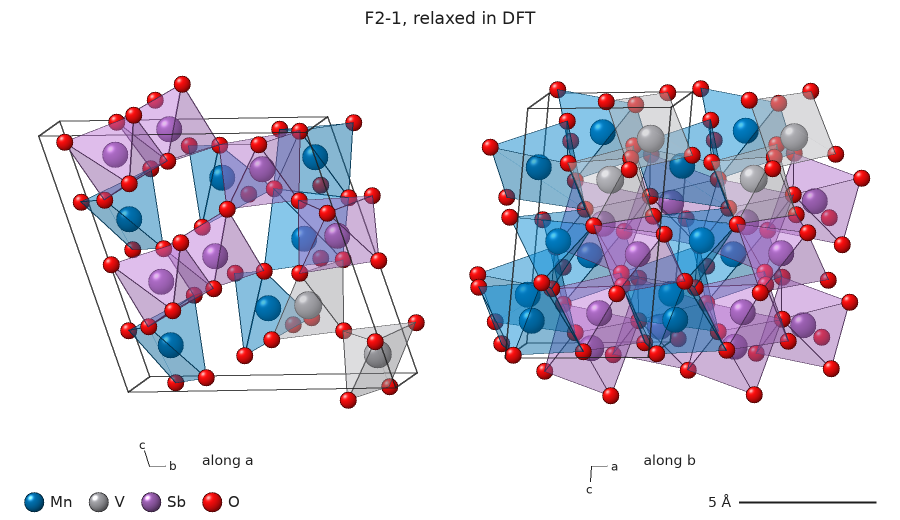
F2-1, relaxed in DFT, seen along a (left) and along b (right), with its conventional cell outlined. Polyhedra are drawn round Mn, V and Sb.

Volume 11.82 Å³/atom. Energy +17.1 meV/atom above DFT's lowest, where the learned potential had +6.0 above its own lowest of these.
On the final k-mesh, 5×3×3, the largest force is 0.032 eV/Å.
The gap is 0.50 eV, and the smallest direct one 0.52 eV.
The valence top lies at k = (-0.200, 0.000, 0.333) in the calculated cell's axes in the up spin, and is 65% Mn d and 30% O p. Its inverse masses along x, y and z are 0.24, 0.33 and 0.09 per electron mass.
The conduction bottom lies at k = (0.000, -0.333, 0.333) in the calculated cell's axes in the up spin, and is 58% Mn d, 30% O p and 5% V d. Its inverse masses along x, y and z are 0.27, 0.09 and 0.12 per electron mass.
The net moment's size is 30.00 μB for the 40 atoms, with O -0.09 to 0.07, V 0.50 to 0.86 and Mn 3.74 to 4.38 in the atoms' spheres.
The relaxation and the bands in r²SCAN+rVV10 took 17627 s on 16 CPU cores (Intel(R) Xeon(R) Processor @ 2.80GHz), not counting earlier runs of it.
The density of states per eV and atom, smeared by 0.1 eV, against the energy in eV from the valence top. An orbital's share counts only what lies in the atoms' spheres. Energies with no states are left out. Columns: total, O p, V d, Mn d, Sb p, up, down.
-8.0: 0.25 0.12 0.00 0.01 0.04 0.18 0.07
-7.8: 0.41 0.20 0.00 0.01 0.07 0.23 0.18
-7.6: 0.42 0.21 0.00 0.01 0.07 0.23 0.20
-7.4: 0.43 0.22 0.00 0.01 0.06 0.21 0.22
-7.2: 0.43 0.22 0.01 0.01 0.06 0.22 0.20
-7.0: 0.40 0.21 0.01 0.01 0.05 0.22 0.19
-6.8: 0.46 0.24 0.01 0.02 0.05 0.24 0.22
-6.6: 0.48 0.25 0.02 0.02 0.04 0.27 0.21
-6.4: 0.53 0.29 0.03 0.02 0.04 0.29 0.24
-6.2: 0.51 0.28 0.02 0.02 0.03 0.23 0.28
-6.0: 0.51 0.28 0.02 0.03 0.02 0.28 0.24
-5.8: 0.57 0.31 0.03 0.04 0.02 0.36 0.21
-5.6: 0.65 0.36 0.03 0.04 0.02 0.36 0.29
-5.4: 0.71 0.40 0.03 0.05 0.02 0.37 0.34
-5.2: 0.70 0.40 0.02 0.05 0.01 0.38 0.31
-5.0: 0.80 0.46 0.02 0.07 0.01 0.44 0.36
-4.8: 0.78 0.46 0.02 0.07 0.01 0.44 0.34
-4.6: 0.82 0.49 0.02 0.07 0.01 0.45 0.37
-4.4: 0.82 0.50 0.02 0.06 0.01 0.42 0.39
-4.2: 0.88 0.56 0.02 0.07 0.01 0.43 0.45
-4.0: 0.92 0.60 0.02 0.06 0.01 0.41 0.51
-3.8: 0.90 0.59 0.02 0.05 0.01 0.42 0.49
-3.6: 0.87 0.58 0.02 0.05 0.01 0.40 0.47
-3.4: 0.86 0.57 0.02 0.06 0.00 0.41 0.45
-3.2: 0.83 0.55 0.01 0.06 0.00 0.40 0.42
-3.0: 0.82 0.54 0.01 0.08 0.00 0.37 0.45
-2.8: 0.74 0.47 0.01 0.10 0.00 0.33 0.40
-2.6: 0.37 0.25 0.00 0.04 0.00 0.11 0.26
-2.4: 0.26 0.12 0.00 0.09 0.00 0.16 0.10
-2.2: 0.42 0.09 0.00 0.27 0.00 0.39 0.03
-2.0: 0.62 0.17 0.01 0.36 0.00 0.53 0.09
-1.8: 0.58 0.12 0.01 0.38 0.00 0.57 0.01
-1.6: 0.32 0.07 0.00 0.22 0.00 0.32 0.00
-1.4: 0.20 0.04 0.00 0.13 0.00 0.20 0.00
-1.2: 0.25 0.05 0.01 0.16 0.00 0.25 0.00
-1.0: 0.24 0.06 0.01 0.15 0.00 0.24 0.00
-0.8: 0.19 0.04 0.00 0.12 0.00 0.19 0.00
-0.6: 0.21 0.05 0.01 0.13 0.00 0.21 0.00
-0.4: 0.21 0.05 0.02 0.12 0.00 0.21 0.00
-0.2: 0.21 0.04 0.06 0.08 0.00 0.21 0.00
0.0: 0.12 0.03 0.02 0.06 0.00 0.12 0.00
0.2: 0.01 0.00 0.00 0.01 0.00 0.01 0.00
0.4: 0.04 0.01 0.00 0.02 0.00 0.04 0.00
0.6: 0.09 0.02 0.00 0.04 0.00 0.08 0.00
0.8: 0.03 0.01 0.01 0.00 0.00 0.02 0.00
1.0: 0.12 0.03 0.05 0.00 0.00 0.10 0.02
1.2: 0.20 0.04 0.09 0.01 0.00 0.14 0.06
1.4: 0.30 0.05 0.15 0.02 0.00 0.15 0.15
1.6: 0.30 0.05 0.16 0.03 0.00 0.12 0.19
1.8: 0.24 0.04 0.09 0.04 0.00 0.05 0.19
2.0: 0.23 0.04 0.06 0.07 0.00 0.04 0.19
2.2: 0.41 0.07 0.10 0.13 0.00 0.15 0.25
2.4: 0.32 0.07 0.07 0.09 0.00 0.13 0.20
2.6: 0.31 0.06 0.11 0.06 0.00 0.09 0.22
2.8: 0.35 0.07 0.11 0.07 0.00 0.10 0.25
3.0: 0.35 0.06 0.06 0.13 0.01 0.07 0.28
3.2: 0.39 0.06 0.03 0.19 0.01 0.09 0.30
3.4: 0.60 0.07 0.03 0.36 0.01 0.10 0.50
3.6: 0.59 0.06 0.03 0.38 0.01 0.06 0.53
3.8: 0.56 0.07 0.07 0.30 0.01 0.12 0.44
4.0: 0.54 0.08 0.07 0.27 0.01 0.14 0.41
4.2: 0.41 0.06 0.04 0.21 0.01 0.08 0.33
4.4: 0.28 0.04 0.02 0.16 0.01 0.01 0.27
4.6: 0.29 0.04 0.03 0.16 0.01 0.00 0.28
4.8: 0.35 0.06 0.06 0.15 0.01 0.08 0.27
5.0: 0.27 0.04 0.04 0.13 0.01 0.04 0.22
5.2: 0.10 0.02 0.01 0.03 0.01 0.04 0.06
5.4: 0.15 0.03 0.03 0.01 0.02 0.09 0.07
5.6: 0.16 0.03 0.02 0.01 0.02 0.10 0.06
5.8: 0.16 0.03 0.00 0.01 0.03 0.12 0.04
6.0: 0.18 0.03 0.00 0.01 0.04 0.10 0.08
6.2: 0.23 0.04 0.00 0.01 0.05 0.14 0.09
6.4: 0.26 0.04 0.00 0.01 0.06 0.16 0.10
6.6: 0.30 0.05 0.00 0.01 0.07 0.16 0.14
6.8: 0.34 0.06 0.00 0.01 0.08 0.17 0.17
7.0: 0.34 0.06 0.00 0.01 0.08 0.16 0.18
7.2: 0.29 0.05 0.00 0.01 0.07 0.12 0.16
7.4: 0.27 0.05 0.00 0.01 0.06 0.10 0.16
7.6: 0.28 0.05 0.00 0.01 0.06 0.12 0.15
7.8: 0.21 0.04 0.00 0.01 0.05 0.11 0.11
8.0: 0.24 0.05 0.00 0.01 0.05 0.12 0.12
8.2: 0.24 0.05 0.00 0.01 0.05 0.12 0.11
8.4: 0.20 0.04 0.00 0.00 0.04 0.11 0.09
8.6: 0.21 0.05 0.00 0.00 0.04 0.11 0.09

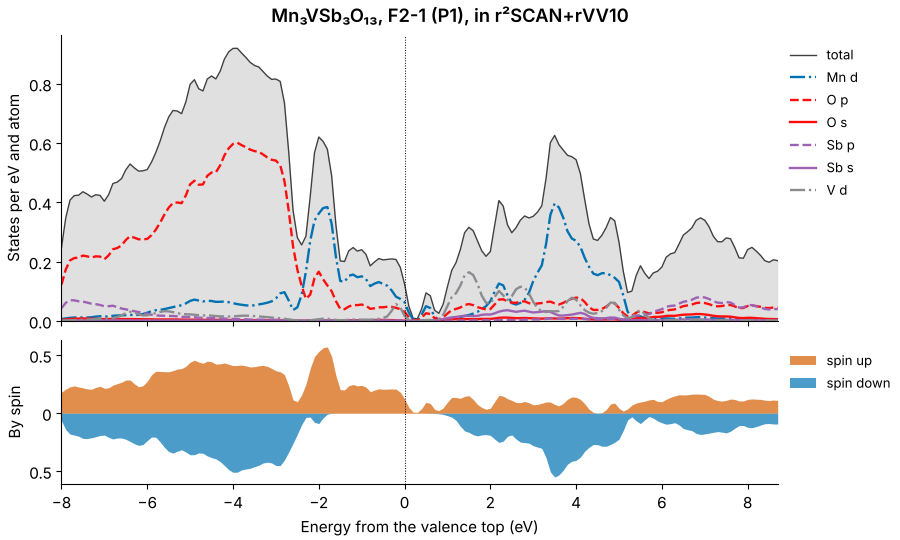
Density of states of F2-1, smeared by 0.1 eV. The gap on the k-mesh is 0.50 eV. The valence top has most weight on Mn d, and the conduction bottom on Mn d. No bands along a path were calculated for this cell of 40 atoms.

F3-1, one ordering of polymorph F3, has 20 atoms in the cell that was calculated.
Its relaxation, from the learned potential's structure, with the volume in Å³/atom, the pressure in GPa, the largest force in eV/Å and the energy in meV/atom above the last step's:
11.583 +2.31 0.536 +3.26
11.676 +0.25 0.098 +0.12
11.693 -0.06 0.038 +0.01
11.692 -0.08 0.011 0.00
Relaxed:
P1; a 4.913, b 5.240, c 9.427, α 79.8, β 78.3, γ 87.5
Mn 0.004 0.041 0.452
Mn 0.109 0.604 0.259
Mn 0.884 0.408 0.823
V 0.637 0.300 0.198
Sb 0.782 0.873 0.033
Sb 0.469 0.505 0.542
Sb 0.415 0.946 0.737
O 0.620 0.220 0.009
O 0.465 0.665 0.149
O 0.672 0.769 0.858
O 0.654 0.267 0.689
O 0.313 0.226 0.293
O 0.765 0.406 0.379
O 0.231 0.184 0.591
O 0.223 0.630 0.721
O 0.860 0.987 0.215
O 0.122 0.044 0.894
O 0.970 0.540 0.090
O 0.668 0.817 0.563
O 0.213 0.690 0.426
Mn has 5 O at 1.85–2.28 Å (uncounted ones from 2.32); V has 6 O at 1.68–2.10 Å; Sb has 6 O at 1.95–2.05 Å.
By those neighbours, the Mn polyhedra share corners and edges with one another and form isolated groups and chains; no two V share an anion; the Sb polyhedra share corners and edges with one another and form sheets. All the bonds between cations and anions together form a three-dimensional network.

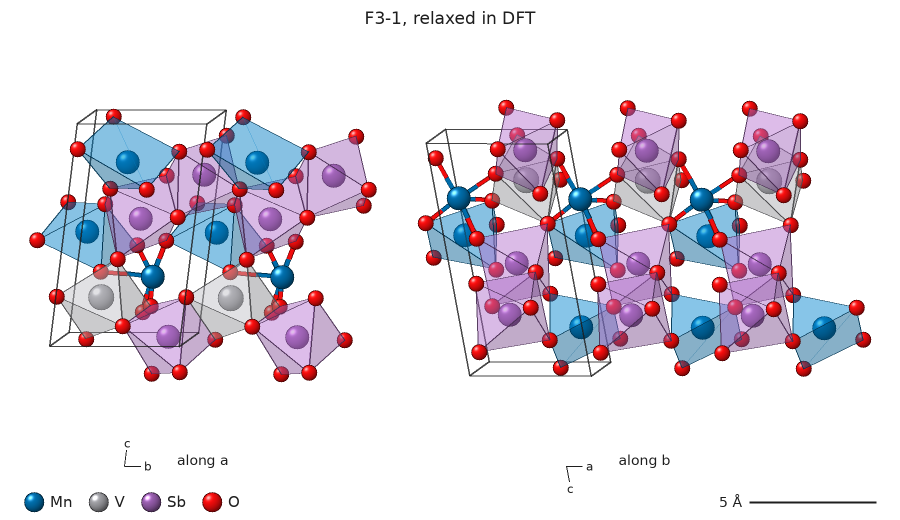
F3-1, relaxed in DFT, seen along a (left) and along b (right), with its conventional cell outlined. Polyhedra are drawn round Mn, V and Sb where four to nine neighbours enclose it.

S10, an ordered state, has 20 atoms in the cell that was calculated.
Its relaxation, from the learned potential's structure, with the volume in Å³/atom, the pressure in GPa, the largest force in eV/Å and the energy in meV/atom above the last step's:
12.299 +1.71 0.605 +12.22
12.276 +0.02 0.256 +8.26
12.258 -0.16 0.226 +7.97
12.239 -0.06 0.157 +7.49
12.214 -0.06 0.143 +7.20
12.112 +0.02 0.312 +6.06
11.910 +0.82 0.793 +6.09
12.060 +0.16 0.318 +4.27
11.891 +1.38 1.423 +10.51
12.033 +0.03 0.311 +2.86
11.934 +0.17 0.829 +3.90
12.012 -0.08 0.155 +1.52
11.935 +0.33 0.552 +1.97
11.987 0.00 0.177 +0.79
11.955 +0.19 0.243 +0.61
11.972 +0.07 0.186 +0.30
11.978 +0.01 0.123 +0.15
11.980 +0.02 0.112 +0.09
11.981 -0.04 0.029 0.00
11.979 -0.08 0.016 0.00
Relaxed:
P1; a 4.646, b 5.164, c 10.297, α 76.0, β 87.8, γ 89.9
Mn 0.990 0.987 0.709
Mn 0.451 0.883 0.967
Mn 0.028 0.675 0.315
V 0.435 0.350 0.146
Sb 0.517 0.118 0.430
Sb 0.980 0.407 0.882
Sb 0.500 0.535 0.603
O 0.291 0.048 0.284
O 0.730 0.353 0.280
O 0.738 0.221 0.577
O 0.774 0.092 0.858
O 0.283 0.427 0.459
O 0.236 0.197 0.018
O 0.239 0.312 0.736
O 0.753 0.632 0.729
O 0.712 0.512 0.010
O 0.739 0.781 0.451
O 0.193 0.747 0.846
O 0.271 0.874 0.574
O 0.247 0.627 0.147
Mn has 5 or 6 O at 1.92–2.27 Å; V has 5 O at 1.68–1.98 Å, not counting any longer bonds; Sb has 6 O at 1.94–2.05 Å.
By those neighbours, the Mn polyhedra share corners with one another and form chains; no two V share an anion; the Sb polyhedra share corners and edges with one another and form sheets. All the bonds between cations and anions together form a three-dimensional network.

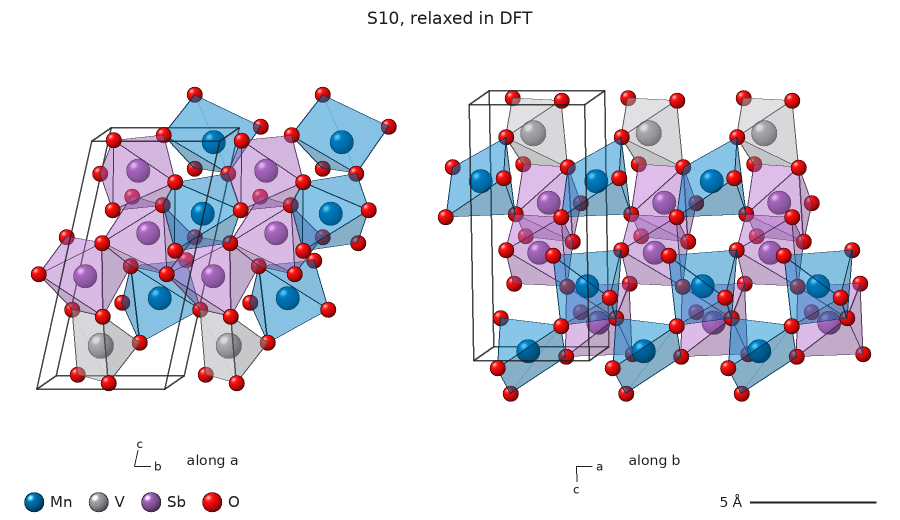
S10, relaxed in DFT, seen along a (left) and along b (right), with its conventional cell outlined. Polyhedra are drawn round Mn, V and Sb.

Volume 11.98 Å³/atom. Energy +11.3 meV/atom above DFT's lowest, where the learned potential had +8.1 above its own lowest of these.
On the final k-mesh, 5×5×3, the largest force is 0.012 eV/Å.
The gap is 0.35 eV, and the smallest direct one 0.37 eV.
The valence top lies at Y in the up spin, and is 36% Mn d, 34% V d and 25% O p. Its inverse masses along x, y and z are 0.08, 0.39 and 0.33 per electron mass.
The conduction bottom lies at k = (-0.200, -0.200, 0.333) in the calculated cell's axes in the up spin, and is 56% Mn d, 29% O p, 6% V d and 3% O s. Its inverse masses along x, y and z are 0.63, 0.28 and 0.39 per electron mass.
The net moment's size is 15.00 μB for the 20 atoms, with O -0.05 to 0.07, V 1.02, Mn 3.81 to 4.36 and Sb 0.04 to 0.05 in the atoms' spheres.
The relaxation and the bands in r²SCAN+rVV10 took 15396 s on 16 CPU cores (Intel(R) Xeon(R) Processor).
The bands nearest the valence top, in eV from it, for the up spin:
Γ: -1.81 -1.79 -1.63 -1.15 -0.88 -0.66 -0.52 -0.05 0.44 0.92 1.27 1.48 2.40 3.15 3.59 3.73
X: -1.89 -1.67 -1.61 -1.16 -0.84 -0.44 -0.10 -0.04 0.37 1.30 1.55 2.57 2.71 3.24 3.69 4.04
Y: -1.88 -1.64 -1.59 -1.17 -0.79 -0.42 -0.30 0.01 0.50 1.28 1.40 2.47 2.53 3.13 3.63 4.02
Z: -1.84 -1.71 -1.64 -1.16 -0.90 -0.65 -0.54 -0.04 0.48 0.97 1.48 1.62 2.14 2.64 3.72 3.94
R_2: -1.84 -1.70 -1.52 -1.27 -1.11 -0.95 -0.52 -0.13 0.56 1.39 1.52 2.22 2.94 3.08 3.35 4.17
T_2: -1.87 -1.60 -1.56 -1.19 -0.69 -0.46 -0.35 -0.04 0.50 1.27 1.43 2.50 2.59 3.04 3.60 4.16
U_2: -1.83 -1.69 -1.61 -1.18 -0.71 -0.58 -0.11 0.00 0.39 1.25 1.54 2.52 2.78 3.28 3.74 4.04
V_2: -1.84 -1.67 -1.54 -1.30 -1.14 -0.85 -0.56 -0.12 0.54 1.39 1.53 2.16 2.98 3.08 3.39 4.20
0.5 of the way from Γ to X: -1.87 -1.72 -1.62 -1.15 -0.85 -0.53 -0.35 -0.05 0.43 1.29 1.41 1.78 2.53 3.21 3.66 3.84
0.5 of the way from Y to Γ: -1.87 -1.70 -1.59 -1.18 -0.81 -0.54 -0.41 -0.03 0.43 1.27 1.36 1.77 2.53 3.07 3.56 3.99
0.5 of the way from Γ to Z: -1.83 -1.74 -1.63 -1.16 -0.89 -0.66 -0.53 -0.05 0.46 0.95 1.40 1.48 2.33 2.83 3.71 3.83
0.5 of the way from R_2 to Γ: -1.82 -1.68 -1.61 -1.19 -0.80 -0.61 -0.29 -0.06 0.52 1.27 1.47 2.26 2.39 3.17 3.42 4.05
0.5 of the way from Γ to T_2: -1.88 -1.67 -1.57 -1.19 -0.83 -0.51 -0.41 -0.04 0.43 1.22 1.41 1.87 2.46 3.06 3.59 3.95
0.5 of the way from U_2 to Γ: -1.85 -1.73 -1.62 -1.15 -0.84 -0.54 -0.34 -0.04 0.43 1.21 1.45 1.79 2.56 3.23 3.69 3.79
0.5 of the way from Γ to V_2: -1.88 -1.71 -1.62 -1.18 -1.00 -0.77 -0.33 -0.07 0.46 1.32 1.48 2.07 2.65 3.21 3.62 4.14
The bands nearest the valence top, in eV from it, for the down spin:
Γ: -3.47 -3.33 -3.14 -3.02 -2.93 -2.71 -2.46 -2.32 0.91 1.89 1.99 2.03 2.30 2.35 2.52 2.59
X: -3.39 -3.34 -3.15 -2.93 -2.91 -2.74 -2.55 -2.45 1.65 1.86 1.96 2.02 2.25 2.37 2.52 2.68
Y: -3.32 -3.25 -3.19 -3.02 -2.88 -2.55 -2.43 -2.42 1.70 1.85 2.02 2.17 2.35 2.42 2.50 2.71
Z: -3.48 -3.31 -3.26 -3.08 -2.93 -2.73 -2.41 -2.35 1.24 1.76 1.89 2.04 2.29 2.34 2.50 2.68
R_2: -3.36 -3.27 -3.04 -2.98 -2.85 -2.69 -2.58 -2.52 1.55 1.83 2.02 2.19 2.34 2.40 2.53 2.74
T_2: -3.48 -3.42 -3.25 -2.95 -2.85 -2.55 -2.49 -2.39 1.72 1.83 2.06 2.19 2.32 2.43 2.50 2.56
U_2: -3.50 -3.39 -3.11 -2.94 -2.87 -2.76 -2.53 -2.42 1.65 1.83 1.94 2.12 2.27 2.38 2.45 2.67
V_2: -3.29 -3.27 -3.08 -3.04 -2.90 -2.67 -2.58 -2.51 1.56 1.85 2.05 2.14 2.35 2.44 2.51 2.66
0.5 of the way from Γ to X: -3.45 -3.31 -3.20 -3.03 -2.89 -2.72 -2.52 -2.37 1.44 1.80 2.00 2.02 2.20 2.41 2.46 2.62
0.5 of the way from Y to Γ: -3.38 -3.33 -3.24 -3.08 -2.87 -2.64 -2.57 -2.37 1.35 1.91 2.00 2.11 2.30 2.40 2.50 2.66
0.5 of the way from Γ to Z: -3.50 -3.29 -3.24 -3.04 -2.94 -2.72 -2.44 -2.33 1.05 1.83 1.96 2.03 2.29 2.35 2.51 2.64
0.5 of the way from R_2 to Γ: -3.39 -3.26 -3.19 -3.10 -2.94 -2.64 -2.48 -2.43 1.58 1.79 1.97 2.04 2.24 2.41 2.45 2.72
0.5 of the way from Γ to T_2: -3.42 -3.35 -3.25 -3.11 -2.90 -2.62 -2.54 -2.37 1.45 1.83 2.01 2.07 2.29 2.37 2.49 2.69
0.5 of the way from U_2 to Γ: -3.52 -3.31 -3.16 -3.06 -2.88 -2.72 -2.49 -2.38 1.43 1.85 1.93 2.07 2.21 2.39 2.46 2.63
0.5 of the way from Γ to V_2: -3.39 -3.30 -3.19 -3.04 -2.80 -2.69 -2.59 -2.36 1.59 1.88 2.08 2.14 2.26 2.38 2.50 2.62
The density of states per eV and atom, smeared by 0.1 eV, against the energy in eV from the valence top. An orbital's share counts only what lies in the atoms' spheres. Energies with no states are left out. Columns: total, O p, V d, Mn d, Sb p, up, down.
-8.0: 0.36 0.18 0.00 0.01 0.06 0.27 0.09
-7.8: 0.44 0.22 0.00 0.01 0.07 0.19 0.25
-7.6: 0.39 0.20 0.00 0.01 0.06 0.18 0.21
-7.4: 0.32 0.16 0.00 0.01 0.05 0.17 0.15
-7.2: 0.41 0.21 0.01 0.02 0.05 0.27 0.14
-7.0: 0.48 0.25 0.01 0.02 0.06 0.26 0.22
-6.8: 0.49 0.26 0.01 0.02 0.06 0.22 0.27
-6.6: 0.42 0.22 0.01 0.02 0.04 0.20 0.22
-6.4: 0.44 0.24 0.02 0.02 0.03 0.26 0.18
-6.2: 0.50 0.27 0.02 0.03 0.03 0.30 0.20
-6.0: 0.65 0.35 0.03 0.05 0.03 0.38 0.27
-5.8: 0.68 0.37 0.03 0.06 0.02 0.40 0.28
-5.6: 0.73 0.40 0.03 0.06 0.02 0.40 0.33
-5.4: 0.74 0.42 0.03 0.06 0.02 0.36 0.38
-5.2: 0.75 0.43 0.02 0.06 0.02 0.39 0.36
-5.0: 0.80 0.46 0.02 0.07 0.01 0.45 0.35
-4.8: 0.78 0.46 0.02 0.07 0.01 0.42 0.36
-4.6: 0.86 0.52 0.02 0.07 0.01 0.45 0.41
-4.4: 0.89 0.56 0.02 0.07 0.01 0.45 0.45
-4.2: 0.89 0.57 0.01 0.06 0.01 0.40 0.49
-4.0: 0.89 0.57 0.01 0.06 0.01 0.38 0.50
-3.8: 0.83 0.53 0.01 0.06 0.01 0.40 0.43
-3.6: 0.84 0.54 0.01 0.07 0.01 0.45 0.40
-3.4: 0.86 0.55 0.01 0.09 0.00 0.42 0.45
-3.2: 0.66 0.42 0.01 0.08 0.00 0.31 0.35
-3.0: 0.73 0.45 0.00 0.11 0.00 0.37 0.36
-2.8: 0.61 0.33 0.00 0.16 0.00 0.38 0.23
-2.6: 0.65 0.35 0.00 0.17 0.00 0.33 0.32
-2.4: 0.82 0.36 0.01 0.32 0.00 0.52 0.30
-2.2: 0.44 0.13 0.00 0.25 0.00 0.41 0.03
-2.0: 0.32 0.09 0.00 0.19 0.00 0.32 0.00
-1.8: 0.33 0.09 0.00 0.20 0.00 0.33 0.00
-1.6: 0.34 0.08 0.00 0.20 0.00 0.34 0.00
-1.4: 0.07 0.02 0.00 0.04 0.00 0.07 0.00
-1.2: 0.20 0.04 0.00 0.12 0.00 0.20 0.00
-1.0: 0.13 0.03 0.01 0.08 0.00 0.13 0.00
-0.8: 0.19 0.04 0.01 0.11 0.00 0.19 0.00
-0.6: 0.18 0.04 0.01 0.10 0.00 0.18 0.00
-0.4: 0.18 0.04 0.03 0.09 0.00 0.18 0.00
-0.2: 0.16 0.04 0.06 0.05 0.00 0.16 0.00
0.0: 0.16 0.03 0.07 0.04 0.00 0.16 0.00
0.2: 0.02 0.00 0.00 0.01 0.00 0.02 0.00
0.4: 0.14 0.04 0.01 0.08 0.00 0.14 0.00
0.6: 0.09 0.03 0.00 0.05 0.00 0.09 0.00
0.8: 0.01 0.00 0.00 0.00 0.00 0.01 0.00
1.0: 0.02 0.00 0.01 0.00 0.00 0.02 0.00
1.2: 0.15 0.03 0.08 0.01 0.00 0.13 0.02
1.4: 0.30 0.05 0.16 0.02 0.00 0.26 0.05
1.6: 0.27 0.04 0.10 0.05 0.00 0.12 0.16
1.8: 0.28 0.04 0.05 0.08 0.00 0.03 0.25
2.0: 0.38 0.05 0.13 0.10 0.00 0.03 0.35
2.2: 0.41 0.05 0.13 0.14 0.00 0.07 0.34
2.4: 0.61 0.08 0.13 0.24 0.00 0.16 0.45
2.6: 0.43 0.06 0.10 0.13 0.00 0.12 0.31
2.8: 0.31 0.05 0.05 0.11 0.00 0.08 0.23
3.0: 0.49 0.06 0.05 0.26 0.01 0.08 0.40
3.2: 0.68 0.09 0.06 0.36 0.01 0.14 0.54
3.4: 0.59 0.08 0.05 0.33 0.01 0.10 0.49
3.6: 0.57 0.08 0.07 0.29 0.01 0.13 0.44
3.8: 0.45 0.06 0.07 0.22 0.01 0.07 0.38
4.0: 0.46 0.08 0.08 0.18 0.01 0.12 0.34
4.2: 0.32 0.06 0.06 0.12 0.01 0.09 0.23
4.4: 0.26 0.04 0.03 0.13 0.00 0.03 0.23
4.6: 0.29 0.06 0.03 0.11 0.01 0.09 0.20
4.8: 0.29 0.06 0.03 0.10 0.01 0.08 0.21
5.0: 0.15 0.03 0.02 0.05 0.00 0.05 0.11
5.2: 0.03 0.01 0.00 0.00 0.00 0.03 0.00
5.4: 0.05 0.01 0.00 0.00 0.01 0.05 0.01
5.6: 0.14 0.02 0.01 0.01 0.03 0.06 0.08
5.8: 0.20 0.03 0.01 0.02 0.04 0.07 0.13
6.0: 0.22 0.03 0.01 0.02 0.04 0.10 0.12
6.2: 0.22 0.03 0.00 0.01 0.04 0.12 0.10
6.4: 0.18 0.03 0.00 0.01 0.04 0.11 0.06
6.6: 0.17 0.03 0.00 0.01 0.04 0.10 0.07
6.8: 0.22 0.04 0.00 0.01 0.05 0.13 0.09
7.0: 0.31 0.05 0.00 0.01 0.07 0.16 0.15
7.2: 0.33 0.06 0.00 0.01 0.08 0.15 0.18
7.4: 0.32 0.06 0.00 0.01 0.07 0.15 0.17
7.6: 0.31 0.06 0.00 0.01 0.07 0.17 0.15
7.8: 0.31 0.06 0.00 0.01 0.07 0.15 0.16
8.0: 0.24 0.05 0.00 0.01 0.05 0.11 0.13
8.2: 0.25 0.05 0.00 0.01 0.05 0.11 0.14

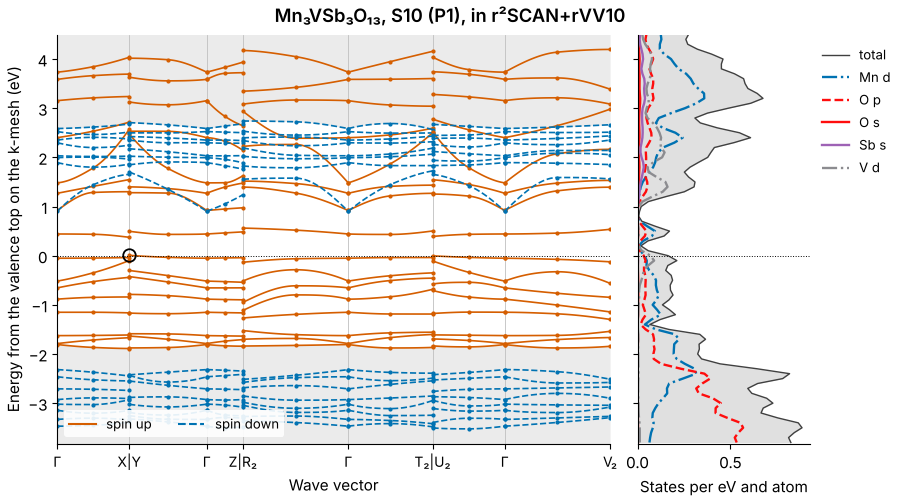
Bands and density of states of S10, in its cell of 20 atoms. The gap is 0.35 eV and indirect. The valence top lies at Y with most weight on Mn d, and the conduction bottom at k = (-0.20, -0.20, 0.33) in the calculated cell's axes with most on Mn d. Dots are calculated levels and lines join them in order of energy; only 16 bands round the valence top were kept for each spin, and any others lie in the grey areas. A ring marks the valence top.

S111, an ordered state, has 40 atoms in the cell that was calculated.
Its relaxation, from the learned potential's structure, with the volume in Å³/atom, the pressure in GPa, the largest force in eV/Å and the energy in meV/atom above the last step's:
12.303 +1.68 0.800 +9.19
12.318 +0.92 0.778 +5.41
12.317 -0.07 0.765 +2.73
12.282 -0.17 0.588 +2.07
12.275 -0.21 0.411 +0.95
12.266 -0.04 0.349 +0.54
12.268 +0.03 0.261 +0.27
12.256 +0.03 0.092 +0.10
12.264 -0.03 0.086 +0.02
12.263 -0.01 0.059 +0.05
12.261 +0.05 0.028 0.00
Relaxed:
P1; a 5.240, b 9.608, c 10.359, α 104.5, β 101.9, γ 93.7
Mn 0.180 0.878 0.003
Mn 0.960 0.743 0.442
Mn 0.632 0.843 0.828
Mn 0.965 0.246 0.465
Mn 0.761 0.454 0.211
Mn 0.618 0.346 0.807
V 0.345 0.696 0.264
V 0.775 0.940 0.195
Sb 0.508 0.013 0.554
Sb 0.097 0.574 0.728
Sb 0.150 0.372 0.005
Sb 0.515 0.525 0.545
Sb 0.085 0.061 0.730
Sb 0.383 0.190 0.275
O 0.802 0.862 0.033
O 0.208 0.766 0.142
O 0.315 0.737 0.862
O 0.770 0.674 0.703
O 0.709 0.812 0.277
O 0.618 0.610 0.406
O 0.836 0.910 0.572
O 0.397 0.954 0.712
O 0.062 0.601 0.299
O 0.985 0.976 0.863
O 0.412 0.519 0.129
O 0.214 0.638 0.574
O 0.291 0.847 0.425
O 0.790 0.367 0.014
O 0.182 0.239 0.120
O 0.289 0.242 0.865
O 0.769 0.166 0.700
O 0.715 0.297 0.296
O 0.598 0.105 0.418
O 0.831 0.420 0.584
O 0.387 0.453 0.695
O 0.056 0.070 0.284
O 0.011 0.479 0.864
O 0.479 0.020 0.143
O 0.217 0.135 0.586
O 0.289 0.349 0.417
Mn has 4 to 6 O at 1.94–2.33 Å; V has 4 or 5 O at 1.64–2.11 Å (uncounted ones from 2.19); Sb has 5 or 6 O at 1.91–2.05 Å.
By those neighbours, the Mn polyhedra share corners and edges with one another and form isolated groups and chains; the V polyhedra share corners with one another and form isolated groups; the Sb polyhedra share corners and edges with one another and form sheets. All the bonds between cations and anions together form a three-dimensional network.

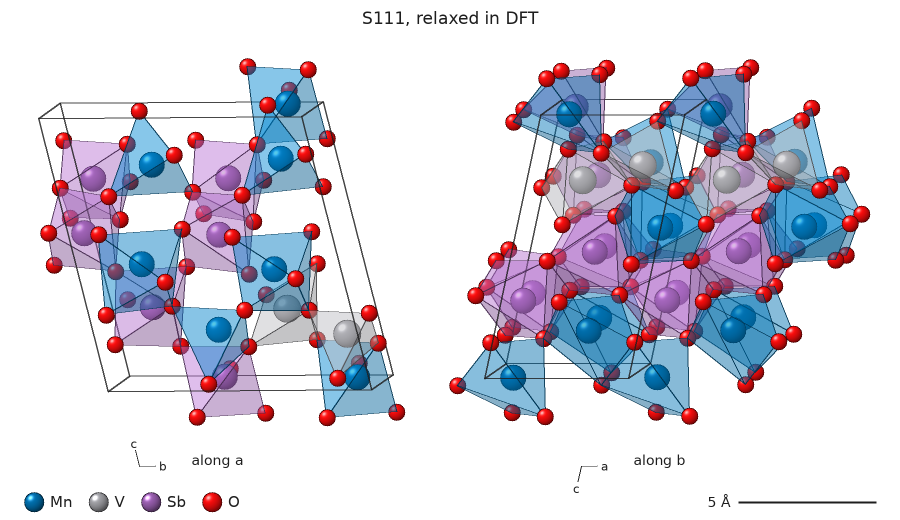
S111, relaxed in DFT, seen along a (left) and along b (right), with its conventional cell outlined. Polyhedra are drawn round Mn, V and Sb.

Volume 12.26 Å³/atom. Energy +22.8 meV/atom above DFT's lowest, where the learned potential had +15.5 above its own lowest of these.
On the final k-mesh, 5×3×3, the largest force is 0.031 eV/Å.
The gap is 0.30 eV, and the smallest direct one 0.36 eV.
The valence top lies at k = (0.200, -0.333, 0.333) in the calculated cell's axes in the up spin, and is 59% Mn d, 29% O p and 7% V d. Its inverse masses along x, y and z are 0.19, 0.42 and 0.34 per electron mass.
The conduction bottom lies at k = (0.200, 0.000, 0.000) in the calculated cell's axes in the up spin, and is 46% Mn d, 29% O p and 15% V d. Its inverse masses along x, y and z are 0.36, 0.46 and 0.40 per electron mass.
The net moment's size is 30.00 μB for the 40 atoms, with O -0.09 to 0.08, V 0.54 to 0.96 and Mn 3.95 to 4.37 in the atoms' spheres.
The relaxation and the bands in r²SCAN+rVV10 took 26634 s on 16 CPU cores (Intel(R) Xeon(R) Processor).
The density of states per eV and atom, smeared by 0.1 eV, against the energy in eV from the valence top. An orbital's share counts only what lies in the atoms' spheres. Energies with no states are left out. Columns: total, O p, V d, Mn d, Sb p, up, down.
-8.0: 0.35 0.18 0.00 0.01 0.06 0.24 0.11
-7.8: 0.44 0.23 0.00 0.01 0.08 0.21 0.24
-7.6: 0.40 0.20 0.01 0.01 0.06 0.21 0.19
-7.4: 0.44 0.23 0.01 0.01 0.06 0.25 0.19
-7.2: 0.46 0.24 0.01 0.01 0.06 0.23 0.23
-7.0: 0.42 0.22 0.01 0.01 0.05 0.18 0.24
-6.8: 0.42 0.22 0.02 0.02 0.04 0.25 0.17
-6.6: 0.49 0.26 0.03 0.02 0.04 0.29 0.20
-6.4: 0.58 0.31 0.04 0.03 0.03 0.32 0.26
-6.2: 0.62 0.34 0.04 0.03 0.03 0.33 0.30
-6.0: 0.67 0.37 0.04 0.04 0.03 0.36 0.32
-5.8: 0.64 0.35 0.03 0.05 0.02 0.36 0.28
-5.6: 0.66 0.37 0.02 0.05 0.02 0.35 0.31
-5.4: 0.68 0.38 0.02 0.05 0.02 0.37 0.31
-5.2: 0.71 0.41 0.02 0.06 0.01 0.40 0.31
-5.0: 0.75 0.44 0.01 0.06 0.01 0.41 0.34
-4.8: 0.78 0.47 0.01 0.06 0.01 0.41 0.37
-4.6: 0.81 0.50 0.01 0.06 0.01 0.42 0.39
-4.4: 0.83 0.52 0.01 0.06 0.01 0.41 0.42
-4.2: 0.90 0.58 0.01 0.06 0.01 0.41 0.48
-4.0: 0.93 0.61 0.01 0.06 0.01 0.41 0.52
-3.8: 0.90 0.59 0.01 0.06 0.01 0.43 0.47
-3.6: 0.86 0.57 0.01 0.06 0.00 0.41 0.44
-3.4: 0.84 0.56 0.01 0.06 0.00 0.40 0.43
-3.2: 0.70 0.48 0.01 0.05 0.00 0.33 0.37
-3.0: 0.73 0.51 0.01 0.05 0.00 0.34 0.39
-2.8: 0.60 0.38 0.00 0.08 0.00 0.25 0.35
-2.6: 0.40 0.24 0.00 0.07 0.00 0.12 0.28
-2.4: 0.34 0.12 0.00 0.17 0.00 0.25 0.09
-2.2: 0.43 0.07 0.01 0.30 0.00 0.42 0.00
-2.0: 0.48 0.08 0.01 0.33 0.00 0.48 0.00
-1.8: 0.38 0.07 0.01 0.26 0.00 0.38 0.00
-1.6: 0.38 0.07 0.01 0.25 0.00 0.38 0.00
-1.4: 0.34 0.07 0.01 0.22 0.00 0.34 0.00
-1.2: 0.23 0.05 0.01 0.14 0.00 0.23 0.00
-1.0: 0.17 0.04 0.01 0.10 0.00 0.17 0.00
-0.8: 0.15 0.03 0.01 0.09 0.00 0.15 0.00
-0.6: 0.19 0.04 0.01 0.11 0.00 0.19 0.00
-0.4: 0.24 0.05 0.03 0.13 0.00 0.24 0.00
-0.2: 0.20 0.05 0.03 0.10 0.00 0.20 0.00
0.0: 0.11 0.03 0.01 0.06 0.00 0.11 0.00
0.2: 0.04 0.01 0.00 0.02 0.00 0.04 0.00
0.4: 0.09 0.03 0.01 0.04 0.00 0.09 0.00
0.6: 0.08 0.02 0.03 0.01 0.00 0.07 0.01
0.8: 0.15 0.03 0.06 0.01 0.00 0.12 0.04
1.0: 0.18 0.04 0.08 0.01 0.00 0.11 0.07
1.2: 0.25 0.04 0.13 0.01 0.00 0.09 0.16
1.4: 0.27 0.05 0.13 0.01 0.00 0.15 0.11
1.6: 0.23 0.05 0.09 0.02 0.00 0.10 0.13
1.8: 0.29 0.05 0.11 0.03 0.00 0.08 0.21
2.0: 0.27 0.05 0.10 0.04 0.00 0.07 0.19
2.2: 0.25 0.05 0.08 0.05 0.00 0.07 0.19
2.4: 0.36 0.06 0.10 0.10 0.00 0.12 0.24
2.6: 0.42 0.07 0.09 0.15 0.00 0.13 0.29
2.8: 0.38 0.06 0.09 0.12 0.00 0.12 0.26
3.0: 0.33 0.05 0.04 0.14 0.01 0.08 0.25
3.2: 0.52 0.07 0.05 0.26 0.01 0.12 0.40
3.4: 0.65 0.07 0.05 0.38 0.01 0.09 0.55
3.6: 0.62 0.07 0.05 0.36 0.01 0.09 0.53
3.8: 0.56 0.07 0.06 0.31 0.01 0.11 0.46
4.0: 0.53 0.09 0.07 0.26 0.01 0.13 0.40
4.2: 0.37 0.06 0.04 0.20 0.00 0.04 0.34
4.4: 0.26 0.04 0.02 0.14 0.00 0.00 0.26
4.6: 0.26 0.04 0.02 0.15 0.00 0.00 0.26
4.8: 0.21 0.03 0.01 0.12 0.01 0.03 0.18
5.0: 0.23 0.04 0.01 0.08 0.02 0.11 0.12
5.2: 0.25 0.05 0.02 0.04 0.03 0.15 0.10
5.4: 0.10 0.02 0.00 0.01 0.02 0.08 0.03
5.6: 0.21 0.04 0.00 0.02 0.04 0.10 0.11
5.8: 0.27 0.05 0.00 0.02 0.05 0.12 0.15
6.0: 0.23 0.04 0.00 0.01 0.05 0.14 0.09
6.2: 0.21 0.04 0.00 0.01 0.05 0.10 0.12
6.4: 0.29 0.05 0.00 0.01 0.06 0.15 0.14
6.6: 0.28 0.05 0.00 0.01 0.06 0.15 0.12
6.8: 0.26 0.04 0.00 0.01 0.05 0.13 0.13
7.0: 0.30 0.05 0.00 0.01 0.06 0.15 0.15
7.2: 0.28 0.05 0.00 0.01 0.06 0.14 0.14
7.4: 0.29 0.05 0.00 0.01 0.06 0.14 0.15
7.6: 0.27 0.05 0.00 0.01 0.05 0.12 0.15
7.8: 0.24 0.05 0.00 0.01 0.05 0.11 0.13
8.0: 0.24 0.05 0.00 0.01 0.05 0.11 0.13
8.2: 0.23 0.04 0.00 0.01 0.04 0.11 0.11
8.4: 0.21 0.04 0.00 0.01 0.04 0.11 0.11

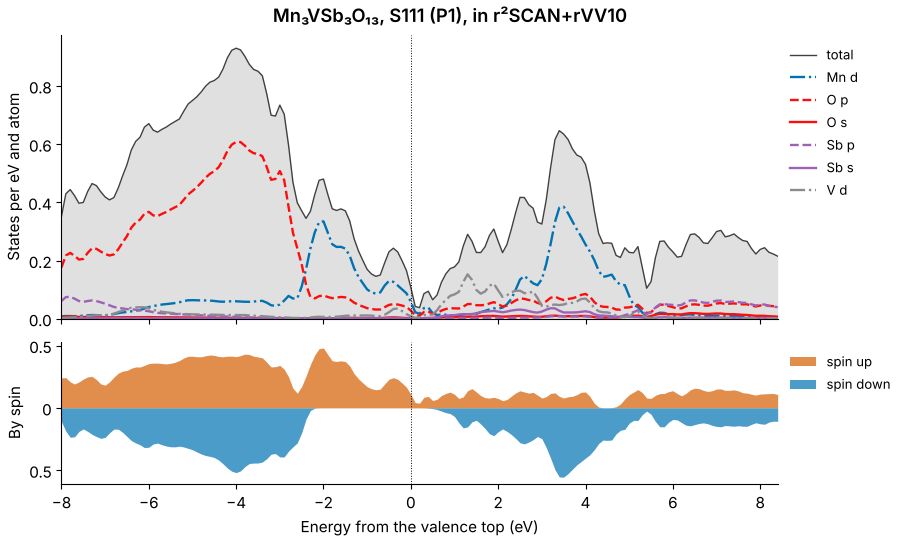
Density of states of S111, smeared by 0.1 eV. The gap on the k-mesh is 0.30 eV. The valence top has most weight on Mn d, and the conduction bottom on Mn d. No bands along a path were calculated for this cell of 40 atoms.

S119, an ordered state, has 20 atoms in the cell that was calculated.
Relaxed:
P1; a 6.350, b 6.597, c 6.866, α 106.7, β 109.8, γ 103.5
Mn 0.618 0.735 0.087
Mn 0.193 0.937 0.406
Mn 0.095 0.553 0.713
V 0.928 0.384 0.090
Sb 0.464 0.528 0.501
Sb 0.351 0.132 0.059
Sb 0.855 0.997 0.661
O 0.001 0.070 0.999
O 0.115 0.466 0.395
O 0.202 0.055 0.729
O 0.447 0.531 0.777
O 0.815 0.666 0.605
O 0.833 0.981 0.371
O 0.400 0.470 0.174
O 0.903 0.654 0.133
O 0.332 0.825 0.028
O 0.428 0.204 0.387
O 0.899 0.322 0.792
O 0.664 0.200 0.062
O 0.504 0.858 0.566
Mn has 4 or 5 O at 1.90–2.31 Å (uncounted ones from 2.31); V has 5 O at 1.74–2.19 Å, not counting any longer bonds; Sb has 6 O at 1.92–2.04 Å.
By those neighbours, the Mn polyhedra share edges with one another and form isolated groups; no two V share an anion; the Sb polyhedra share edges with one another and form chains. All the bonds between cations and anions together form a three-dimensional network.
Volume 12.07 Å³/atom. Energy +27.5 meV/atom above DFT's lowest, where the learned potential had +15.7 above its own lowest of these.
On the final k-mesh, 4×4×4, the largest force is 0.011 eV/Å.
The gap is 0.74 eV, and direct.
The valence top lies at Γ in the up spin, and is 57% V d, 23% O p and 14% Mn d. Its inverse masses along x, y and z are 0.53, 0.18 and 0.21 per electron mass.
The conduction bottom lies at Γ in the up spin, and is 54% V d, 20% O p, 11% Sb s and 7% O s. Its inverse masses along x, y and z are 0.95, 0.59 and 1.12 per electron mass.
The net moment's size is 15.00 μB for the 20 atoms, with O -0.05 to 0.06, V 0.89 and Mn 3.81 to 4.39 in the atoms' spheres.
The relaxation and the bands in r²SCAN+rVV10 took 11822 s on 16 CPU cores (AMD EPYC).

S28, an ordered state of polymorph S65, has 40 atoms in the cell that was calculated.
Its relaxation, from the learned potential's structure, with the volume in Å³/atom, the pressure in GPa, the largest force in eV/Å and the energy in meV/atom above the last step's:
11.921 +2.21 0.637 +3.53
11.964 +0.19 0.130 +0.05
11.969 -0.04 0.032 0.00
Relaxed:
P1; a 4.654, b 10.292, c 10.317, α 104.1, β 91.2, γ 91.7
Mn 0.848 0.099 0.316
Mn 0.373 0.367 0.374
Mn 0.794 0.713 0.486
Mn 0.855 0.100 0.811
Mn 0.393 0.358 0.893
Mn 0.823 0.705 0.958
V 0.401 0.535 0.713
V 0.790 0.547 0.217
Sb 0.854 0.276 0.606
Sb 0.323 0.824 0.745
Sb 0.334 0.996 0.534
Sb 0.867 0.260 0.105
Sb 0.338 0.808 0.241
Sb 0.350 0.990 0.039
O 0.565 0.849 0.912
O 0.099 0.847 0.588
O 0.546 0.678 0.638
O 0.083 0.412 0.222
O 0.590 0.410 0.568
O 0.098 0.115 0.150
O 0.603 0.125 0.489
O 0.111 0.672 0.784
O 0.603 0.544 0.354
O 0.103 0.967 0.869
O 0.569 0.966 0.691
O 0.060 0.251 0.438
O 0.638 0.231 0.257
O 0.550 0.846 0.416
O 0.122 0.833 0.081
O 0.595 0.677 0.136
O 0.121 0.402 0.724
O 0.638 0.408 0.071
O 0.090 0.123 0.646
O 0.603 0.121 0.987
O 0.075 0.683 0.293
O 0.597 0.536 0.852
O 0.108 0.967 0.361
O 0.580 0.960 0.194
O 0.077 0.240 0.939
O 0.652 0.239 0.761
Mn has 5 or 6 O at 1.90–2.37 Å; V has 5 O at 1.68–1.99 Å, not counting any longer bonds; Sb has 6 O at 1.93–2.12 Å.
By those neighbours, the Mn polyhedra share corners with one another and form chains; no two V share an anion; the Sb polyhedra share corners and edges with one another and form sheets. All the bonds between cations and anions together form a three-dimensional network.

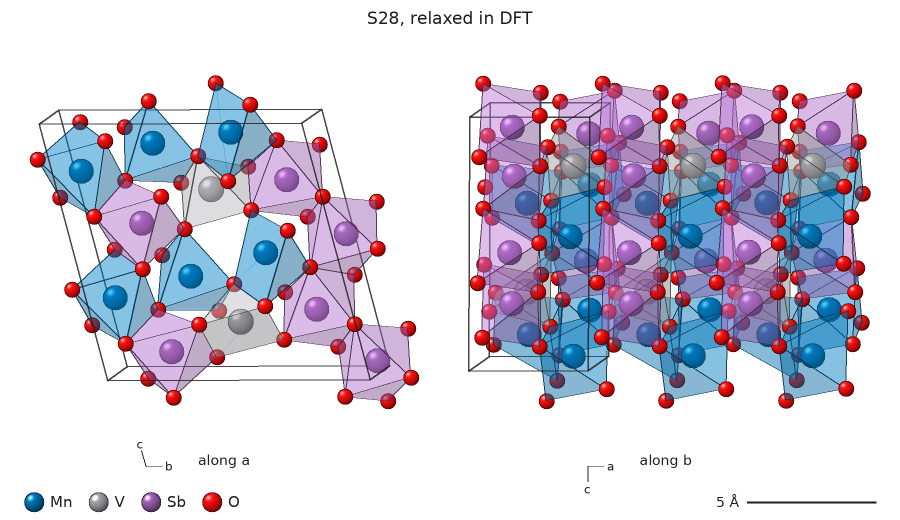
S28, relaxed in DFT, seen along a (left) and along b (right), with its conventional cell outlined. Polyhedra are drawn round Mn, V and Sb.

Volume 11.97 Å³/atom. Energy +12.2 meV/atom above DFT's lowest, where the learned potential had +10.7 above its own lowest of these.
On the final k-mesh, 5×3×3, the largest force is 0.032 eV/Å.
The gap is 0.35 eV, and the smallest direct one 0.41 eV.
The valence top lies at k = (0.000, 0.000, 0.000) in the calculated cell's axes in the up spin, and is 57% V d, 21% O p and 18% Mn d. Its inverse masses along x, y and z are 0.25, 0.27 and 0.18 per electron mass.
The conduction bottom lies at k = (0.200, 0.333, 0.333) in the calculated cell's axes in the up spin, and is 58% Mn d, 29% O p and 4% O s. Its inverse masses along x, y and z are 0.59, 0.36 and 0.32 per electron mass.
The net moment's size is 30.00 μB for the 40 atoms, with O -0.05 to 0.07, V 1.01 to 1.03 and Mn 3.73 to 4.34 in the atoms' spheres.
The relaxation and the bands in r²SCAN+rVV10 took 15039 s on 16 CPU cores (Intel(R) Xeon(R) Processor @ 2.80GHz).
The density of states per eV and atom, smeared by 0.1 eV, against the energy in eV from the valence top. An orbital's share counts only what lies in the atoms' spheres. Energies with no states are left out. Columns: total, O p, V d, Mn d, Sb p, up, down.
-8.0: 0.40 0.20 0.00 0.01 0.06 0.22 0.18
-7.8: 0.40 0.20 0.00 0.01 0.06 0.19 0.22
-7.6: 0.36 0.18 0.00 0.01 0.05 0.18 0.18
-7.4: 0.34 0.17 0.00 0.01 0.05 0.18 0.16
-7.2: 0.43 0.22 0.01 0.02 0.06 0.26 0.16
-7.0: 0.46 0.24 0.01 0.02 0.06 0.24 0.22
-6.8: 0.46 0.24 0.01 0.02 0.05 0.22 0.24
-6.6: 0.45 0.24 0.01 0.02 0.04 0.24 0.20
-6.4: 0.45 0.24 0.02 0.03 0.03 0.26 0.19
-6.2: 0.57 0.31 0.02 0.04 0.03 0.32 0.25
-6.0: 0.67 0.36 0.03 0.05 0.02 0.39 0.27
-5.8: 0.70 0.38 0.03 0.06 0.02 0.41 0.29
-5.6: 0.71 0.40 0.03 0.06 0.02 0.38 0.33
-5.4: 0.77 0.43 0.03 0.07 0.02 0.39 0.37
-5.2: 0.76 0.44 0.02 0.06 0.02 0.39 0.36
-5.0: 0.78 0.46 0.02 0.07 0.01 0.42 0.36
-4.8: 0.84 0.51 0.02 0.07 0.01 0.44 0.40
-4.6: 0.85 0.52 0.02 0.07 0.01 0.44 0.41
-4.4: 0.91 0.57 0.02 0.07 0.01 0.44 0.47
-4.2: 0.92 0.59 0.01 0.06 0.01 0.43 0.49
-4.0: 0.89 0.58 0.01 0.06 0.01 0.42 0.47
-3.8: 0.86 0.56 0.01 0.07 0.01 0.41 0.45
-3.6: 0.83 0.53 0.01 0.08 0.00 0.41 0.42
-3.4: 0.73 0.47 0.01 0.08 0.00 0.35 0.39
-3.2: 0.68 0.42 0.01 0.10 0.00 0.32 0.36
-3.0: 0.66 0.38 0.00 0.13 0.00 0.34 0.31
-2.8: 0.56 0.29 0.00 0.15 0.00 0.35 0.21
-2.6: 0.59 0.29 0.00 0.20 0.00 0.37 0.23
-2.4: 0.73 0.32 0.00 0.28 0.00 0.46 0.27
-2.2: 0.46 0.14 0.00 0.26 0.00 0.41 0.05
-2.0: 0.37 0.10 0.00 0.22 0.00 0.37 0.00
-1.8: 0.29 0.08 0.00 0.17 0.00 0.29 0.00
-1.6: 0.26 0.06 0.00 0.15 0.00 0.26 0.00
-1.4: 0.18 0.04 0.00 0.11 0.00 0.18 0.00
-1.2: 0.13 0.03 0.00 0.08 0.00 0.13 0.00
-1.0: 0.17 0.04 0.01 0.10 0.00 0.17 0.00
-0.8: 0.21 0.05 0.01 0.13 0.00 0.21 0.00
-0.6: 0.21 0.05 0.02 0.11 0.00 0.21 0.00
-0.4: 0.13 0.03 0.02 0.06 0.00 0.13 0.00
-0.2: 0.16 0.03 0.08 0.02 0.00 0.16 0.00
0.0: 0.09 0.02 0.05 0.01 0.00 0.09 0.00
0.2: 0.01 0.00 0.00 0.01 0.00 0.01 0.00
0.4: 0.13 0.04 0.00 0.07 0.00 0.13 0.00
0.6: 0.10 0.03 0.00 0.06 0.00 0.10 0.00
0.8: 0.01 0.00 0.00 0.00 0.00 0.01 0.00
1.0: 0.05 0.01 0.02 0.00 0.00 0.03 0.01
1.2: 0.20 0.04 0.09 0.01 0.00 0.16 0.04
1.4: 0.33 0.06 0.15 0.03 0.00 0.23 0.10
1.6: 0.31 0.05 0.08 0.08 0.00 0.11 0.20
1.8: 0.27 0.04 0.06 0.09 0.00 0.03 0.24
2.0: 0.47 0.05 0.16 0.14 0.00 0.06 0.41
2.2: 0.57 0.07 0.13 0.22 0.00 0.12 0.45
2.4: 0.44 0.07 0.10 0.14 0.00 0.13 0.31
2.6: 0.35 0.06 0.09 0.10 0.00 0.10 0.25
2.8: 0.36 0.05 0.05 0.15 0.00 0.07 0.29
3.0: 0.58 0.08 0.07 0.28 0.01 0.13 0.45
3.2: 0.59 0.06 0.05 0.34 0.01 0.08 0.51
3.4: 0.56 0.08 0.05 0.30 0.01 0.11 0.45
3.6: 0.57 0.08 0.07 0.29 0.01 0.12 0.45
3.8: 0.44 0.07 0.06 0.21 0.01 0.09 0.36
4.0: 0.47 0.09 0.10 0.17 0.01 0.14 0.34
4.2: 0.30 0.05 0.05 0.12 0.00 0.04 0.25
4.4: 0.28 0.05 0.03 0.11 0.01 0.07 0.20
4.6: 0.28 0.06 0.03 0.09 0.01 0.10 0.18
4.8: 0.23 0.04 0.03 0.09 0.01 0.05 0.18
5.0: 0.09 0.02 0.01 0.04 0.00 0.02 0.07
5.2: 0.03 0.00 0.00 0.00 0.01 0.02 0.00
5.4: 0.09 0.02 0.00 0.01 0.02 0.05 0.04
5.6: 0.17 0.03 0.01 0.02 0.03 0.06 0.11
5.8: 0.22 0.03 0.01 0.02 0.05 0.10 0.12
6.0: 0.23 0.04 0.00 0.02 0.05 0.14 0.10
6.2: 0.22 0.04 0.00 0.01 0.05 0.11 0.11
6.4: 0.17 0.03 0.00 0.01 0.04 0.10 0.07
6.6: 0.17 0.03 0.00 0.01 0.04 0.10 0.07
6.8: 0.27 0.05 0.00 0.01 0.06 0.15 0.12
7.0: 0.31 0.05 0.00 0.01 0.07 0.16 0.14
7.2: 0.32 0.06 0.00 0.01 0.07 0.15 0.16
7.4: 0.32 0.06 0.00 0.01 0.07 0.16 0.17
7.6: 0.28 0.05 0.00 0.01 0.06 0.15 0.13
7.8: 0.28 0.05 0.00 0.01 0.06 0.14 0.14
8.0: 0.29 0.06 0.00 0.01 0.06 0.12 0.17
8.2: 0.25 0.05 0.00 0.01 0.05 0.11 0.14
8.4: 0.22 0.04 0.00 0.00 0.05 0.10 0.11

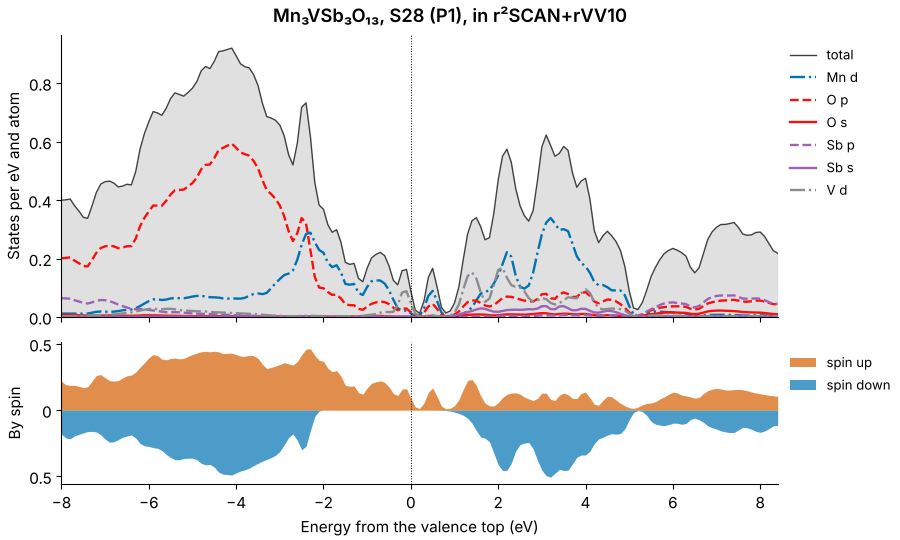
Density of states of S28, smeared by 0.1 eV. The gap on the k-mesh is 0.35 eV. The valence top has most weight on V d, and the conduction bottom on Mn d. No bands along a path were calculated for this cell of 40 atoms.

S36, an ordered state of polymorph S65, has 40 atoms in the cell that was calculated.
Its relaxation, from the learned potential's structure, with the volume in Å³/atom, the pressure in GPa, the largest force in eV/Å and the energy in meV/atom above the last step's:
12.100 +2.04 0.632 +9.16
12.101 +0.12 0.285 +4.96
12.095 -0.09 0.153 +4.69
12.078 -0.12 0.113 +4.39
12.066 -0.09 0.139 +4.28
12.048 +0.02 0.146 +4.15
11.950 +0.58 0.360 +3.28
11.861 +1.54 0.947 +6.85
11.949 +0.56 0.336 +2.70
11.944 +0.17 0.412 +1.69
11.958 +0.03 0.187 +0.90
11.956 +0.10 0.222 +0.36
11.958 +0.09 0.192 +0.21
11.961 -0.01 0.083 +0.05
11.966 -0.05 0.072 +0.01
11.962 +0.11 0.020 0.00
Relaxed:
P1; a 4.651, b 10.291, c 10.318, α 104.1, β 91.1, γ 91.7
Mn 0.855 0.099 0.323
Mn 0.394 0.358 0.407
Mn 0.822 0.704 0.470
Mn 0.849 0.098 0.828
Mn 0.374 0.366 0.886
Mn 0.794 0.712 0.998
V 0.792 0.546 0.730
V 0.399 0.534 0.226
Sb 0.869 0.260 0.618
Sb 0.339 0.807 0.754
Sb 0.350 0.989 0.551
Sb 0.853 0.275 0.119
Sb 0.323 0.823 0.257
Sb 0.334 0.995 0.046
O 0.551 0.846 0.928
O 0.123 0.832 0.593
O 0.597 0.676 0.649
O 0.119 0.402 0.238
O 0.640 0.407 0.583
O 0.088 0.122 0.157
O 0.604 0.121 0.500
O 0.077 0.682 0.806
O 0.593 0.535 0.365
O 0.109 0.966 0.873
O 0.580 0.959 0.707
O 0.078 0.240 0.451
O 0.650 0.238 0.274
O 0.565 0.847 0.423
O 0.099 0.846 0.100
O 0.544 0.676 0.150
O 0.085 0.411 0.734
O 0.588 0.409 0.081
O 0.098 0.114 0.662
O 0.603 0.124 0.001
O 0.109 0.671 0.296
O 0.606 0.542 0.867
O 0.103 0.966 0.381
O 0.568 0.965 0.203
O 0.060 0.252 0.951
O 0.639 0.231 0.769
Mn has 5 or 6 O at 1.90–2.37 Å; V has 5 O at 1.68–1.99 Å, not counting any longer bonds; Sb has 6 O at 1.93–2.12 Å.
By those neighbours, the Mn polyhedra share corners with one another and form chains; no two V share an anion; the Sb polyhedra share corners and edges with one another and form sheets. All the bonds between cations and anions together form a three-dimensional network.

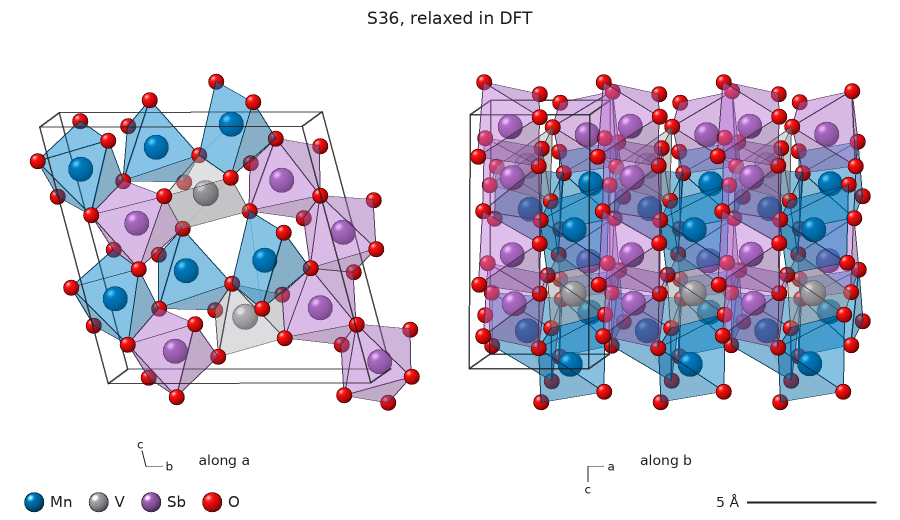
S36, relaxed in DFT, seen along a (left) and along b (right), with its conventional cell outlined. Polyhedra are drawn round Mn, V and Sb.

Volume 11.96 Å³/atom. Energy +12.1 meV/atom above DFT's lowest, where the learned potential had +11.3 above its own lowest of these.
On the final k-mesh, 5×3×3, the largest force is 0.024 eV/Å.
The gap is 0.34 eV, and the smallest direct one 0.39 eV.
The valence top lies at k = (0.000, 0.000, 0.000) in the calculated cell's axes in the up spin, and is 57% V d, 21% O p and 18% Mn d. Its inverse masses along x, y and z are 0.26, 0.19 and 0.28 per electron mass.
The conduction bottom lies at k = (0.200, -0.333, 0.333) in the calculated cell's axes in the up spin, and is 58% Mn d, 29% O p and 4% O s. Its inverse masses along x, y and z are 0.61, 0.31 and 0.36 per electron mass.
The net moment's size is 30.00 μB for the 40 atoms, with O -0.05 to 0.07, V 1.01 to 1.03 and Mn 3.73 to 4.34 in the atoms' spheres.
The relaxation and the bands in r²SCAN+rVV10 took 24688 s on 16 CPU cores (AMD EPYC).
The density of states per eV and atom, smeared by 0.1 eV, against the energy in eV from the valence top. An orbital's share counts only what lies in the atoms' spheres. Energies with no states are left out. Columns: total, O p, V d, Mn d, Sb p, up, down.
-8.0: 0.40 0.20 0.00 0.01 0.06 0.22 0.18
-7.8: 0.40 0.20 0.00 0.01 0.06 0.19 0.22
-7.6: 0.36 0.18 0.00 0.01 0.05 0.18 0.18
-7.4: 0.34 0.17 0.01 0.01 0.05 0.18 0.16
-7.2: 0.43 0.22 0.01 0.02 0.06 0.26 0.17
-7.0: 0.46 0.24 0.01 0.02 0.06 0.24 0.22
-6.8: 0.46 0.24 0.01 0.02 0.05 0.22 0.24
-6.6: 0.45 0.24 0.01 0.02 0.04 0.25 0.21
-6.4: 0.45 0.24 0.02 0.03 0.03 0.26 0.19
-6.2: 0.58 0.31 0.02 0.04 0.03 0.33 0.25
-6.0: 0.67 0.36 0.03 0.05 0.02 0.40 0.27
-5.8: 0.70 0.38 0.03 0.06 0.02 0.41 0.29
-5.6: 0.72 0.40 0.03 0.06 0.02 0.38 0.34
-5.4: 0.76 0.43 0.03 0.07 0.02 0.39 0.37
-5.2: 0.75 0.44 0.02 0.06 0.01 0.39 0.36
-5.0: 0.78 0.46 0.02 0.07 0.01 0.42 0.36
-4.8: 0.84 0.51 0.02 0.07 0.01 0.44 0.40
-4.6: 0.85 0.52 0.02 0.07 0.01 0.44 0.41
-4.4: 0.91 0.57 0.02 0.07 0.01 0.44 0.47
-4.2: 0.92 0.59 0.01 0.06 0.01 0.43 0.49
-4.0: 0.89 0.58 0.01 0.06 0.01 0.42 0.47
-3.8: 0.86 0.56 0.01 0.07 0.01 0.41 0.45
-3.6: 0.83 0.53 0.01 0.08 0.00 0.41 0.42
-3.4: 0.73 0.47 0.01 0.08 0.00 0.35 0.38
-3.2: 0.68 0.42 0.01 0.10 0.00 0.32 0.36
-3.0: 0.66 0.38 0.00 0.13 0.00 0.34 0.31
-2.8: 0.55 0.29 0.00 0.15 0.00 0.35 0.20
-2.6: 0.60 0.29 0.00 0.20 0.00 0.37 0.23
-2.4: 0.73 0.32 0.00 0.29 0.00 0.46 0.27
-2.2: 0.46 0.14 0.00 0.25 0.00 0.41 0.05
-2.0: 0.37 0.10 0.00 0.22 0.00 0.37 0.00
-1.8: 0.29 0.07 0.00 0.17 0.00 0.29 0.00
-1.6: 0.26 0.06 0.00 0.15 0.00 0.26 0.00
-1.4: 0.18 0.04 0.00 0.11 0.00 0.18 0.00
-1.2: 0.13 0.03 0.00 0.08 0.00 0.13 0.00
-1.0: 0.17 0.04 0.01 0.10 0.00 0.17 0.00
-0.8: 0.21 0.05 0.01 0.13 0.00 0.21 0.00
-0.6: 0.21 0.05 0.02 0.11 0.00 0.21 0.00
-0.4: 0.13 0.03 0.02 0.06 0.00 0.13 0.00
-0.2: 0.16 0.03 0.08 0.02 0.00 0.16 0.00
0.0: 0.09 0.02 0.05 0.01 0.00 0.09 0.00
0.2: 0.02 0.00 0.00 0.01 0.00 0.02 0.00
0.4: 0.15 0.04 0.01 0.08 0.00 0.15 0.00
0.6: 0.09 0.02 0.00 0.05 0.00 0.09 0.00
0.8: 0.01 0.00 0.00 0.00 0.00 0.01 0.00
1.0: 0.05 0.01 0.02 0.00 0.00 0.03 0.01
1.2: 0.20 0.04 0.10 0.01 0.00 0.16 0.04
1.4: 0.33 0.06 0.15 0.03 0.00 0.23 0.10
1.6: 0.30 0.05 0.08 0.08 0.00 0.10 0.20
1.8: 0.28 0.04 0.07 0.09 0.00 0.03 0.24
2.0: 0.47 0.05 0.16 0.14 0.00 0.06 0.41
2.2: 0.57 0.07 0.13 0.22 0.00 0.12 0.45
2.4: 0.44 0.07 0.10 0.14 0.00 0.13 0.31
2.6: 0.34 0.06 0.09 0.10 0.00 0.10 0.25
2.8: 0.37 0.05 0.05 0.15 0.00 0.07 0.29
3.0: 0.58 0.08 0.06 0.29 0.01 0.13 0.46
3.2: 0.59 0.06 0.05 0.34 0.01 0.08 0.51
3.4: 0.56 0.08 0.05 0.30 0.01 0.11 0.45
3.6: 0.57 0.08 0.07 0.29 0.01 0.12 0.45
3.8: 0.44 0.07 0.06 0.21 0.01 0.09 0.35
4.0: 0.48 0.09 0.10 0.17 0.01 0.14 0.34
4.2: 0.29 0.05 0.05 0.12 0.00 0.04 0.25
4.4: 0.27 0.05 0.03 0.11 0.01 0.07 0.20
4.6: 0.28 0.06 0.03 0.09 0.01 0.10 0.18
4.8: 0.23 0.04 0.03 0.09 0.01 0.05 0.18
5.0: 0.09 0.02 0.01 0.04 0.00 0.02 0.07
5.2: 0.03 0.00 0.00 0.00 0.01 0.02 0.00
5.4: 0.09 0.02 0.00 0.01 0.02 0.05 0.04
5.6: 0.17 0.03 0.01 0.02 0.03 0.06 0.11
5.8: 0.21 0.03 0.01 0.02 0.05 0.10 0.12
6.0: 0.23 0.04 0.00 0.02 0.05 0.14 0.10
6.2: 0.22 0.04 0.00 0.01 0.05 0.11 0.11
6.4: 0.17 0.03 0.00 0.01 0.04 0.10 0.07
6.6: 0.17 0.03 0.00 0.01 0.04 0.09 0.07
6.8: 0.27 0.05 0.00 0.01 0.06 0.15 0.12
7.0: 0.31 0.05 0.00 0.01 0.07 0.17 0.14
7.2: 0.32 0.06 0.00 0.01 0.07 0.15 0.17
7.4: 0.31 0.06 0.00 0.01 0.07 0.15 0.16
7.6: 0.30 0.06 0.00 0.01 0.07 0.16 0.13
7.8: 0.29 0.05 0.00 0.01 0.06 0.14 0.15
8.0: 0.28 0.05 0.00 0.01 0.06 0.11 0.16
8.2: 0.26 0.05 0.00 0.01 0.05 0.11 0.15
8.4: 0.21 0.04 0.00 0.00 0.04 0.10 0.11

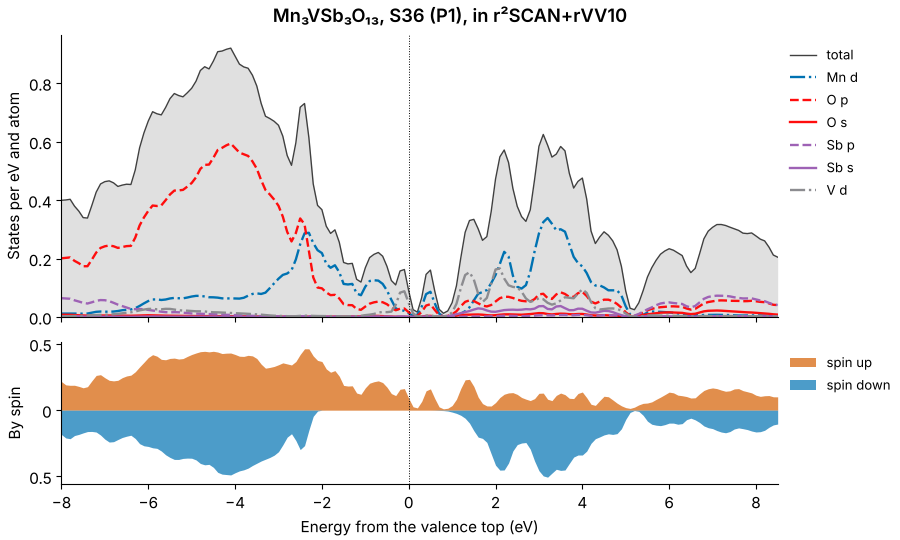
Density of states of S36, smeared by 0.1 eV. The gap on the k-mesh is 0.34 eV. The valence top has most weight on V d, and the conduction bottom on Mn d. No bands along a path were calculated for this cell of 40 atoms.

S65, an ordered state, has 40 atoms in the cell that was calculated.
Its relaxation, from the learned potential's structure, with the volume in Å³/atom, the pressure in GPa, the largest force in eV/Å and the energy in meV/atom above the last step's:
12.231 +1.70 0.693 +14.45
12.181 +0.04 0.553 +8.92
12.119 -0.47 0.512 +7.25
12.048 -0.26 0.467 +5.65
12.072 -0.01 0.232 +4.93
12.069 0.00 0.178 +4.35
12.039 +0.12 0.256 +4.24
12.040 +0.03 0.194 +3.98
12.010 -0.07 0.306 +3.11
11.937 +0.17 0.700 +3.01
11.996 -0.15 0.304 +1.74
11.947 +0.19 1.351 +4.81
11.983 -0.16 0.255 +0.87
11.938 +0.12 0.459 +1.14
11.967 -0.03 0.118 +0.18
11.956 +0.03 0.154 +0.12
11.963 -0.01 0.073 +0.01
11.963 +0.01 0.025 0.00
Relaxed:
P1; a 4.650, b 10.292, c 10.318, α 104.1, β 91.1, γ 91.7
Mn 0.857 0.099 0.322
Mn 0.396 0.358 0.407
Mn 0.825 0.704 0.469
Mn 0.851 0.098 0.828
Mn 0.376 0.366 0.886
Mn 0.795 0.712 0.998
V 0.795 0.546 0.729
V 0.401 0.534 0.226
Sb 0.871 0.260 0.617
Sb 0.342 0.807 0.753
Sb 0.353 0.989 0.551
Sb 0.856 0.275 0.119
Sb 0.325 0.823 0.256
Sb 0.336 0.995 0.045
O 0.554 0.846 0.927
O 0.125 0.832 0.593
O 0.642 0.407 0.583
O 0.121 0.402 0.238
O 0.087 0.411 0.734
O 0.090 0.122 0.157
O 0.606 0.121 0.499
O 0.600 0.676 0.648
O 0.595 0.536 0.365
O 0.111 0.966 0.873
O 0.582 0.959 0.706
O 0.080 0.240 0.451
O 0.652 0.238 0.273
O 0.568 0.848 0.423
O 0.101 0.846 0.099
O 0.546 0.676 0.150
O 0.079 0.682 0.805
O 0.591 0.409 0.081
O 0.100 0.114 0.662
O 0.605 0.125 0.001
O 0.111 0.671 0.296
O 0.608 0.543 0.866
O 0.105 0.966 0.381
O 0.571 0.966 0.203
O 0.063 0.252 0.951
O 0.641 0.231 0.769
Mn has 5 or 6 O at 1.90–2.37 Å; V has 5 O at 1.68–1.99 Å, not counting any longer bonds; Sb has 6 O at 1.93–2.13 Å.
By those neighbours, the Mn polyhedra share corners with one another and form chains; no two V share an anion; the Sb polyhedra share corners and edges with one another and form sheets. All the bonds between cations and anions together form a three-dimensional network.

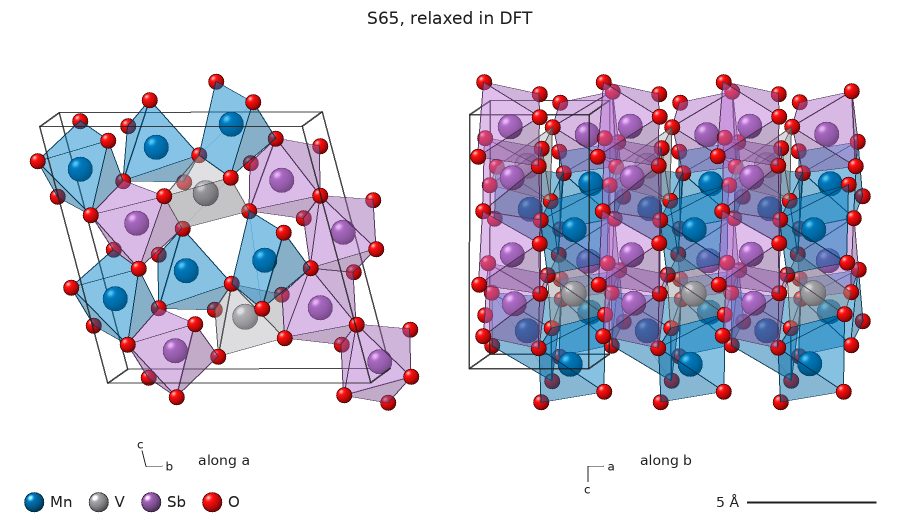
S65, relaxed in DFT, seen along a (left) and along b (right), with its conventional cell outlined. Polyhedra are drawn round Mn, V and Sb.

Volume 11.96 Å³/atom. Energy +12.1 meV/atom above DFT's lowest, where the learned potential had +13.9 above its own lowest of these.
On the final k-mesh, 5×3×3, the largest force is 0.026 eV/Å.
The gap is 0.34 eV, and the smallest direct one 0.40 eV.
The valence top lies at k = (0.000, 0.000, 0.000) in the calculated cell's axes in the up spin, and is 57% V d, 21% O p and 18% Mn d. Its inverse masses along x, y and z are 0.26, 0.20 and 0.28 per electron mass.
The conduction bottom lies at k = (0.200, -0.333, 0.333) in the calculated cell's axes in the up spin, and is 58% Mn d, 29% O p and 4% O s. Its inverse masses along x, y and z are 0.61, 0.31 and 0.35 per electron mass.
The net moment's size is 30.00 μB for the 40 atoms, with O -0.05 to 0.07, V 1.02 to 1.03, Mn 3.73 to 4.34 and Sb 0.04 to 0.05 in the atoms' spheres.
The relaxation and the bands in r²SCAN+rVV10 took 25062 s on 16 CPU cores (AMD EPYC).
The density of states per eV and atom, smeared by 0.1 eV, against the energy in eV from the valence top. An orbital's share counts only what lies in the atoms' spheres. Energies with no states are left out. Columns: total, O p, V d, Mn d, Sb p, up, down.
-8.0: 0.40 0.20 0.00 0.01 0.06 0.22 0.18
-7.8: 0.40 0.20 0.00 0.01 0.06 0.19 0.22
-7.6: 0.36 0.18 0.00 0.01 0.05 0.18 0.18
-7.4: 0.34 0.17 0.01 0.01 0.05 0.18 0.16
-7.2: 0.43 0.22 0.01 0.02 0.06 0.26 0.17
-7.0: 0.46 0.24 0.01 0.02 0.06 0.24 0.22
-6.8: 0.46 0.24 0.01 0.02 0.05 0.22 0.24
-6.6: 0.45 0.24 0.01 0.02 0.04 0.25 0.21
-6.4: 0.45 0.24 0.02 0.03 0.03 0.27 0.19
-6.2: 0.58 0.31 0.02 0.04 0.03 0.33 0.25
-6.0: 0.67 0.36 0.03 0.05 0.02 0.40 0.27
-5.8: 0.69 0.38 0.03 0.06 0.02 0.41 0.29
-5.6: 0.72 0.40 0.03 0.06 0.02 0.38 0.34
-5.4: 0.76 0.43 0.03 0.07 0.02 0.39 0.37
-5.2: 0.75 0.43 0.02 0.06 0.01 0.39 0.36
-5.0: 0.78 0.46 0.02 0.07 0.01 0.42 0.36
-4.8: 0.84 0.51 0.02 0.07 0.01 0.44 0.40
-4.6: 0.85 0.52 0.02 0.07 0.01 0.44 0.41
-4.4: 0.91 0.57 0.02 0.07 0.01 0.44 0.47
-4.2: 0.92 0.59 0.01 0.06 0.01 0.43 0.49
-4.0: 0.89 0.58 0.01 0.06 0.01 0.42 0.47
-3.8: 0.86 0.56 0.01 0.07 0.01 0.41 0.45
-3.6: 0.83 0.53 0.01 0.08 0.00 0.41 0.42
-3.4: 0.73 0.47 0.01 0.08 0.00 0.35 0.38
-3.2: 0.68 0.42 0.01 0.10 0.00 0.32 0.36
-3.0: 0.66 0.38 0.00 0.13 0.00 0.34 0.31
-2.8: 0.55 0.29 0.00 0.15 0.00 0.35 0.20
-2.6: 0.60 0.29 0.00 0.20 0.00 0.37 0.23
-2.4: 0.73 0.32 0.00 0.29 0.00 0.46 0.27
-2.2: 0.45 0.13 0.00 0.25 0.00 0.41 0.04
-2.0: 0.37 0.10 0.00 0.22 0.00 0.37 0.00
-1.8: 0.29 0.07 0.00 0.17 0.00 0.29 0.00
-1.6: 0.26 0.06 0.00 0.15 0.00 0.26 0.00
-1.4: 0.18 0.04 0.00 0.11 0.00 0.18 0.00
-1.2: 0.13 0.03 0.00 0.08 0.00 0.13 0.00
-1.0: 0.17 0.04 0.01 0.10 0.00 0.17 0.00
-0.8: 0.21 0.05 0.01 0.13 0.00 0.21 0.00
-0.6: 0.21 0.05 0.02 0.11 0.00 0.21 0.00
-0.4: 0.12 0.03 0.02 0.06 0.00 0.12 0.00
-0.2: 0.16 0.03 0.08 0.02 0.00 0.16 0.00
0.0: 0.09 0.02 0.05 0.01 0.00 0.09 0.00
0.2: 0.02 0.00 0.00 0.01 0.00 0.02 0.00
0.4: 0.15 0.04 0.01 0.08 0.00 0.15 0.00
0.6: 0.09 0.02 0.00 0.05 0.00 0.08 0.00
0.8: 0.01 0.00 0.00 0.00 0.00 0.01 0.00
1.0: 0.05 0.01 0.02 0.00 0.00 0.03 0.01
1.2: 0.20 0.04 0.10 0.01 0.00 0.16 0.04
1.4: 0.33 0.06 0.15 0.03 0.00 0.23 0.10
1.6: 0.30 0.05 0.08 0.08 0.00 0.10 0.20
1.8: 0.28 0.04 0.07 0.09 0.00 0.03 0.24
2.0: 0.47 0.05 0.16 0.14 0.00 0.06 0.42
2.2: 0.57 0.07 0.13 0.22 0.00 0.12 0.45
2.4: 0.44 0.07 0.10 0.14 0.00 0.13 0.31
2.6: 0.34 0.06 0.09 0.10 0.00 0.10 0.25
2.8: 0.37 0.05 0.05 0.16 0.00 0.07 0.30
3.0: 0.58 0.08 0.06 0.29 0.01 0.13 0.46
3.2: 0.59 0.06 0.05 0.34 0.01 0.08 0.51
3.4: 0.56 0.08 0.05 0.30 0.01 0.11 0.45
3.6: 0.57 0.08 0.07 0.29 0.01 0.12 0.45
3.8: 0.44 0.07 0.06 0.21 0.01 0.09 0.35
4.0: 0.47 0.09 0.10 0.17 0.01 0.14 0.34
4.2: 0.29 0.05 0.05 0.12 0.00 0.04 0.25
4.4: 0.27 0.05 0.03 0.11 0.01 0.07 0.20
4.6: 0.28 0.06 0.03 0.09 0.01 0.10 0.18
4.8: 0.23 0.04 0.03 0.09 0.01 0.05 0.18
5.0: 0.09 0.02 0.01 0.04 0.00 0.02 0.07
5.2: 0.03 0.00 0.00 0.00 0.01 0.02 0.00
5.4: 0.09 0.02 0.00 0.01 0.02 0.05 0.04
5.6: 0.17 0.03 0.01 0.02 0.03 0.06 0.11
5.8: 0.22 0.03 0.01 0.02 0.05 0.10 0.12
6.0: 0.23 0.04 0.00 0.02 0.05 0.14 0.10
6.2: 0.22 0.04 0.00 0.01 0.05 0.11 0.11
6.4: 0.17 0.03 0.00 0.01 0.04 0.10 0.07
6.6: 0.17 0.03 0.00 0.01 0.04 0.09 0.07
6.8: 0.27 0.05 0.00 0.01 0.06 0.15 0.12
7.0: 0.31 0.05 0.00 0.01 0.07 0.17 0.14
7.2: 0.32 0.06 0.00 0.01 0.07 0.15 0.17
7.4: 0.32 0.06 0.00 0.01 0.07 0.16 0.16
7.6: 0.29 0.05 0.00 0.01 0.07 0.16 0.14
7.8: 0.28 0.05 0.00 0.01 0.06 0.14 0.14
8.0: 0.30 0.06 0.00 0.01 0.06 0.12 0.17
8.2: 0.25 0.05 0.00 0.01 0.05 0.11 0.14
8.4: 0.22 0.04 0.00 0.00 0.05 0.11 0.11

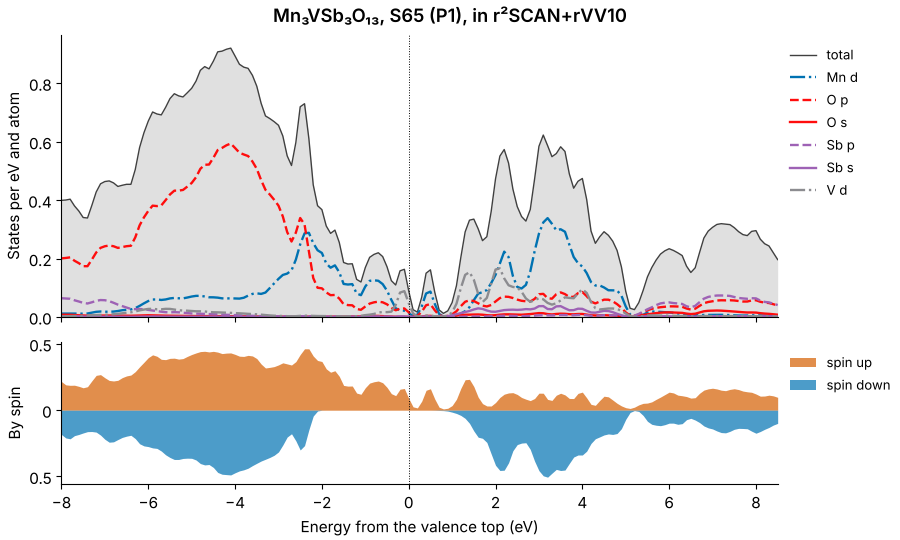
Density of states of S65, smeared by 0.1 eV. The gap on the k-mesh is 0.34 eV. The valence top has most weight on V d, and the conduction bottom on Mn d. No bands along a path were calculated for this cell of 40 atoms.

S94, an ordered state that relaxes into another polymorph, has 40 atoms in the cell that was calculated.
Its relaxation, from the learned potential's structure, with the volume in Å³/atom, the pressure in GPa, the largest force in eV/Å and the energy in meV/atom above the last step's:
11.834 +1.84 0.784 +25.06
11.847 +0.18 0.886 +17.91
11.776 -0.31 1.232 +14.90
11.742 -0.48 0.634 +12.70
11.692 -0.35 0.402 +10.26
11.625 +0.40 0.959 +7.87
11.545 +1.69 2.433 +9.53
11.626 +0.92 0.932 +7.47
11.614 +0.90 0.711 +3.29
11.619 +0.41 1.089 +2.37
11.658 +0.10 0.616 +1.17
11.672 +0.08 0.296 +0.79
11.666 +0.14 0.266 +0.33
11.677 -0.04 0.341 +0.26
11.677 +0.01 0.123 +0.07
11.678 -0.07 0.088 +0.03
11.676 +0.04 0.074 +0.01
11.677 +0.03 0.046 0.00
11.680 -0.01 0.026 0.00
The relaxation didn't finish. Its last structure:
P1; a 5.223, b 9.651, c 9.946, α 109.5, β 92.9, γ 96.6
Mn 0.860 0.960 0.097
Mn 0.054 0.545 0.777
Mn 0.156 0.905 0.838
Mn 0.414 0.169 0.144
Mn 0.033 0.534 0.278
Mn 0.415 0.159 0.637
V 0.603 0.748 0.810
V 0.320 0.814 0.100
Sb 0.506 0.452 0.995
Sb 0.946 0.251 0.421
Sb 0.884 0.963 0.587
Sb 0.500 0.447 0.498
Sb 0.960 0.258 0.921
Sb 0.563 0.737 0.334
O 0.203 0.982 0.184
O 0.769 0.856 0.725
O 0.766 0.133 0.234
O 0.267 0.296 0.330
O 0.273 0.724 0.737
O 0.401 0.622 0.944
O 0.192 0.398 0.091
O 0.642 0.271 0.025
O 0.968 0.792 0.951
O 0.077 0.094 0.975
O 0.519 0.911 0.977
O 0.809 0.427 0.388
O 0.684 0.567 0.686
O 0.216 0.995 0.697
O 0.641 0.842 0.198
O 0.771 0.137 0.735
O 0.274 0.310 0.825
O 0.227 0.703 0.219
O 0.388 0.603 0.428
O 0.178 0.405 0.589
O 0.636 0.271 0.531
O 0.905 0.767 0.440
O 0.059 0.096 0.491
O 0.541 0.934 0.486
O 0.826 0.438 0.893
O 0.683 0.564 0.186
Mn has 5 or 6 O at 1.90–2.38 Å (uncounted ones from 2.29); V has 4 or 5 O at 1.73–2.09 Å, not counting any longer bonds; Sb has 6 O at 1.94–2.06 Å.
By those neighbours, the Mn polyhedra share corners with one another and form isolated groups and chains; the V polyhedra share corners with one another and form isolated groups; the Sb polyhedra share corners and edges with one another and form a three-dimensional network. All the bonds between cations and anions together form a three-dimensional network.

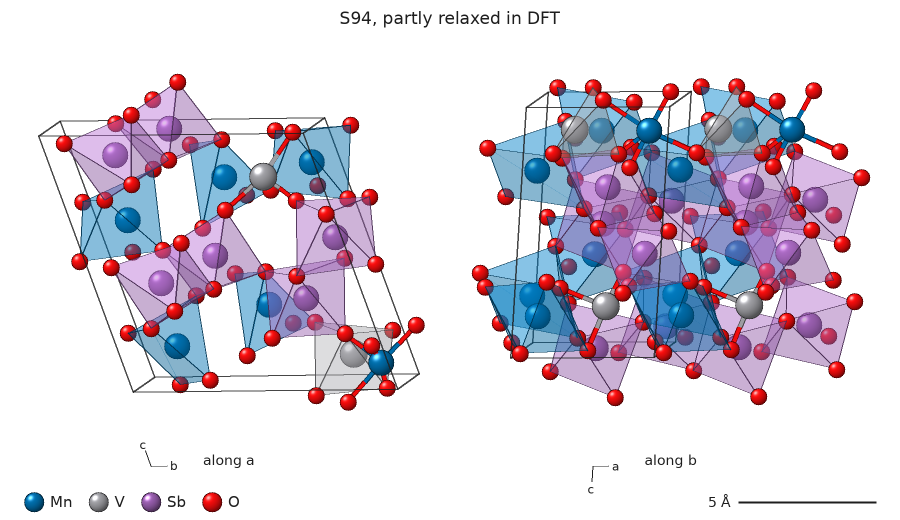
S94, partly relaxed in DFT, seen along a (left) and along b (right), with its conventional cell outlined. Polyhedra are drawn round Mn, V and Sb where four to nine neighbours enclose it.

Volume 11.68 Å³/atom. Energy +1.2 meV/atom above DFT's lowest, where the learned potential had +14.9 above its own lowest of these.
On the final k-mesh, 5×3×3, the largest force is 0.223 eV/Å.
The gap is 0.68 eV, and the smallest direct one 0.71 eV.
The valence top lies at k = (-0.200, 0.333, 0.333) in the calculated cell's axes in the up spin, and is 50% Mn d, 26% O p and 19% V d. Its inverse masses along x, y and z are 0.24, 0.49 and 0.16 per electron mass.
The conduction bottom lies at k = (0.000, 0.000, 0.000) in the calculated cell's axes in the down spin, and is 26% V d, 25% Sb s, 24% O p, 14% O s and 6% Mn d. Its inverse masses along x, y and z are 1.21, 1.53 and 0.93 per electron mass.
The net moment's size is 28.00 μB for the 40 atoms, with O -0.03 to 0.08, V -0.76 to 0.97, Mn 3.67 to 4.38 and Sb 0.00 to 0.05 in the atoms' spheres.
The relaxation and the bands in r²SCAN+rVV10 took 15954 s on 16 CPU cores (AMD EPYC), not counting earlier runs of it.
The density of states per eV and atom, smeared by 0.1 eV, against the energy in eV from the valence top. An orbital's share counts only what lies in the atoms' spheres. Energies with no states are left out. Columns: total, O p, V d, Mn d, Sb p, up, down.
-8.0: 0.28 0.14 0.00 0.01 0.05 0.21 0.07
-7.8: 0.45 0.23 0.01 0.01 0.07 0.25 0.20
-7.6: 0.47 0.24 0.01 0.01 0.07 0.25 0.23
-7.4: 0.44 0.22 0.01 0.01 0.06 0.22 0.22
-7.2: 0.44 0.22 0.01 0.02 0.05 0.23 0.21
-7.0: 0.47 0.24 0.01 0.02 0.05 0.25 0.22
-6.8: 0.52 0.26 0.01 0.03 0.05 0.30 0.22
-6.6: 0.57 0.30 0.02 0.03 0.05 0.32 0.25
-6.4: 0.57 0.30 0.02 0.04 0.04 0.30 0.27
-6.2: 0.56 0.30 0.02 0.04 0.03 0.28 0.27
-6.0: 0.56 0.30 0.02 0.04 0.02 0.29 0.27
-5.8: 0.57 0.31 0.02 0.04 0.02 0.31 0.25
-5.6: 0.61 0.34 0.02 0.05 0.02 0.31 0.30
-5.4: 0.65 0.37 0.02 0.05 0.02 0.34 0.31
-5.2: 0.67 0.38 0.02 0.06 0.02 0.38 0.29
-5.0: 0.71 0.41 0.02 0.06 0.01 0.39 0.32
-4.8: 0.79 0.47 0.02 0.07 0.01 0.47 0.32
-4.6: 0.81 0.49 0.02 0.07 0.01 0.43 0.37
-4.4: 0.86 0.54 0.02 0.06 0.01 0.41 0.45
-4.2: 0.89 0.57 0.01 0.06 0.01 0.44 0.45
-4.0: 0.94 0.62 0.01 0.06 0.01 0.42 0.52
-3.8: 0.94 0.62 0.01 0.06 0.01 0.42 0.52
-3.6: 0.88 0.59 0.01 0.05 0.00 0.40 0.48
-3.4: 0.86 0.59 0.01 0.05 0.00 0.42 0.44
-3.2: 0.80 0.55 0.01 0.05 0.00 0.35 0.45
-3.0: 0.71 0.49 0.01 0.06 0.00 0.34 0.37
-2.8: 0.62 0.41 0.01 0.08 0.00 0.28 0.34
-2.6: 0.48 0.27 0.01 0.11 0.00 0.22 0.26
-2.4: 0.44 0.17 0.01 0.19 0.00 0.32 0.12
-2.2: 0.37 0.07 0.00 0.25 0.00 0.36 0.01
-2.0: 0.44 0.07 0.00 0.31 0.00 0.44 0.00
-1.8: 0.48 0.09 0.00 0.33 0.00 0.48 0.00
-1.6: 0.33 0.07 0.00 0.22 0.00 0.33 0.00
-1.4: 0.14 0.03 0.01 0.09 0.00 0.14 0.00
-1.2: 0.19 0.04 0.01 0.12 0.00 0.19 0.00
-1.0: 0.22 0.05 0.01 0.14 0.00 0.22 0.00
-0.8: 0.30 0.06 0.06 0.14 0.00 0.23 0.06
-0.6: 0.25 0.05 0.06 0.11 0.00 0.19 0.06
-0.4: 0.17 0.04 0.02 0.09 0.00 0.17 0.00
-0.2: 0.17 0.04 0.02 0.09 0.00 0.17 0.00
0.0: 0.09 0.02 0.01 0.05 0.00 0.09 0.00
0.6: 0.06 0.01 0.03 0.01 0.00 0.06 0.00
0.8: 0.29 0.05 0.15 0.05 0.00 0.20 0.09
1.0: 0.31 0.06 0.15 0.05 0.00 0.15 0.15
1.2: 0.16 0.04 0.04 0.04 0.00 0.10 0.05
1.4: 0.22 0.04 0.10 0.02 0.00 0.06 0.15
1.6: 0.34 0.06 0.16 0.04 0.00 0.16 0.18
1.8: 0.23 0.04 0.07 0.04 0.00 0.10 0.13
2.0: 0.33 0.05 0.08 0.09 0.00 0.11 0.22
2.2: 0.33 0.05 0.06 0.12 0.00 0.10 0.23
2.4: 0.32 0.05 0.05 0.14 0.00 0.08 0.25
2.6: 0.35 0.06 0.05 0.15 0.00 0.08 0.27
2.8: 0.34 0.07 0.05 0.12 0.00 0.09 0.25
3.0: 0.32 0.06 0.05 0.11 0.00 0.10 0.22
3.2: 0.39 0.06 0.07 0.15 0.00 0.12 0.26
3.4: 0.55 0.06 0.08 0.30 0.01 0.09 0.46
3.6: 0.67 0.06 0.06 0.42 0.01 0.06 0.60
3.8: 0.61 0.08 0.08 0.32 0.01 0.14 0.48
4.0: 0.44 0.08 0.08 0.18 0.01 0.15 0.29
4.2: 0.42 0.08 0.08 0.17 0.01 0.15 0.28
4.4: 0.30 0.04 0.03 0.17 0.00 0.02 0.28
4.6: 0.28 0.04 0.03 0.16 0.01 0.00 0.28
4.8: 0.26 0.05 0.01 0.16 0.00 0.00 0.26
5.0: 0.17 0.03 0.01 0.11 0.00 0.01 0.16
5.2: 0.10 0.01 0.00 0.05 0.01 0.03 0.07
5.4: 0.06 0.01 0.00 0.00 0.01 0.05 0.00
5.6: 0.09 0.01 0.00 0.00 0.02 0.09 0.01
5.8: 0.17 0.03 0.00 0.01 0.04 0.12 0.04
6.0: 0.21 0.03 0.00 0.01 0.05 0.12 0.09
6.2: 0.24 0.04 0.00 0.01 0.06 0.11 0.12
6.4: 0.27 0.04 0.00 0.01 0.07 0.15 0.12
6.6: 0.26 0.04 0.00 0.01 0.06 0.15 0.11
6.8: 0.29 0.05 0.00 0.01 0.07 0.16 0.13
7.0: 0.30 0.05 0.00 0.01 0.07 0.14 0.16
7.2: 0.31 0.06 0.00 0.01 0.07 0.15 0.16
7.4: 0.31 0.06 0.00 0.01 0.07 0.14 0.18
7.6: 0.28 0.06 0.00 0.01 0.06 0.11 0.17
7.8: 0.23 0.05 0.00 0.01 0.05 0.10 0.13
8.0: 0.20 0.04 0.00 0.00 0.04 0.11 0.09
8.2: 0.20 0.04 0.00 0.00 0.04 0.10 0.10
8.4: 0.24 0.05 0.00 0.00 0.04 0.13 0.10
8.6: 0.19 0.04 0.00 0.00 0.04 0.11 0.09
8.8: 0.22 0.05 0.00 0.00 0.04 0.11 0.12

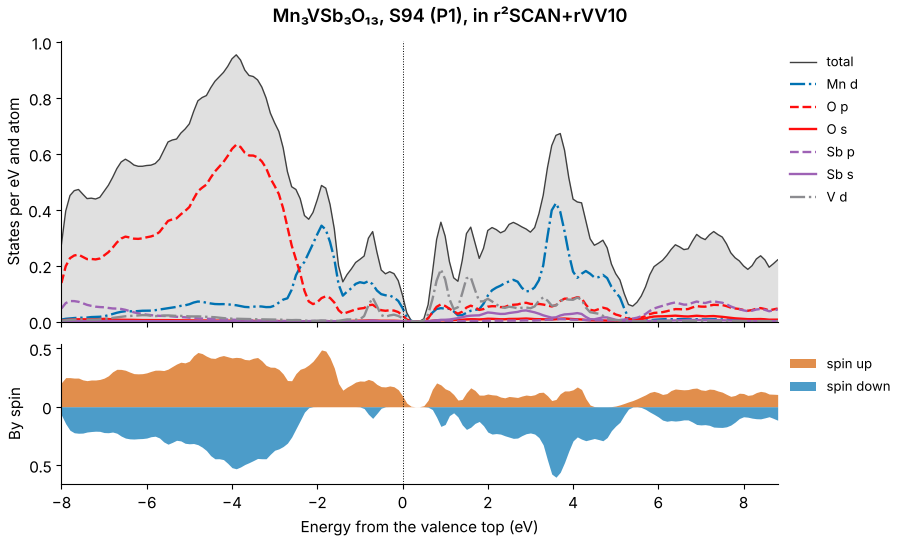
Density of states of S94, smeared by 0.1 eV. The gap on the k-mesh is 0.68 eV. The valence top has most weight on Mn d, and the conduction bottom on V d. No bands along a path were calculated for this cell of 40 atoms.
